# The electronic structure of KSe5Br3N4O3, state by state

The nominal charges in KSe5Br3N4O3 are K +1, Se +4, Br -1, N -3 and O -2. A search with a learned interatomic potential found its low states, of which a few were chosen to stand for the rest. The states were relaxed in DFT (VASP 6.6.1, r²SCAN+rVV10, PAW, a cutoff of 600 eV, no spin-orbit coupling and no U), keeping their symmetry. They were picked by the potential's energies, as the lowest states of the close polymorphs and of some unlike ones, with samples of the orderings, so some low states are left out. The relaxations used a coarser k-mesh than the final energies and bands. A structure is given by its space group, its conventional cell in Å and degrees, and one atom of each site, with its Wyckoff position and fractional coordinates. Wave vectors and meshes refer to the primitive cell that was calculated, which isn't always the one printed. An atom's neighbours are those within 1.2 times the distance of its nearest, with each distance scaled by the two atoms' covalent radii, and any within the sum of those radii.

F1-1, one ordering of polymorph F1, has 32 atoms in the cell that was calculated.
Its relaxation, from the learned potential's structure, with the volume in Å³/atom, the pressure in GPa, the largest force in eV/Å and the energy in meV/atom above the last step's:
25.618 +0.63 0.697 +2.76
25.109 +0.84 0.715 +2.98
25.509 0.00 0.132 +0.52
25.424 -0.17 0.333 +1.32
25.456 0.00 0.086 +0.15
25.453 0.00 0.075 +0.13
25.466 -0.01 0.030 0.00
Relaxed:
P1; a 7.569, b 10.623, c 11.354, α 100.9, β 99.3, γ 110.3
K 0.492 0.132 0.836
K 0.149 0.257 0.129
Se 0.736 0.975 0.172
Se 0.127 0.894 0.921
Se 0.029 0.240 0.827
Se 0.162 0.203 0.457
Se 0.956 0.985 0.588
Se 0.359 0.648 0.956
Se 0.166 0.751 0.043
Se 0.643 0.847 0.973
Se 0.650 0.508 0.120
Se 0.817 0.398 0.207
Br 0.980 0.894 0.272
Br 0.892 0.735 0.737
Br 0.664 0.478 0.908
Br 0.311 0.411 0.629
Br 0.153 0.577 0.273
Br 0.486 0.132 0.145
N 0.640 0.628 0.441
N 0.419 0.848 0.683
N 0.380 0.749 0.615
N 0.549 0.517 0.403
N 0.782 0.368 0.559
N 0.458 0.010 0.428
N 0.510 0.925 0.419
N 0.721 0.308 0.622
O 0.218 0.218 0.901
O 0.879 0.223 0.918
O 0.070 0.257 0.347
O 0.880 0.051 0.713
O 0.190 0.031 0.631
O 0.950 0.125 0.510
K has 5 or 6 Br/N/O at 2.65–3.51 Å; Se has 0 to 3 Br/O at 1.62–2.95 Å (uncounted ones from 1.98); N–N contacts of 1.10 Å; Se–Se contacts of 2.24–2.39 Å.
By those neighbours, the K polyhedra share corners and edges with one another and form chains; the Se polyhedra share corners with one another and form isolated groups. All the bonds between cations and anions together form isolated groups and sheets.

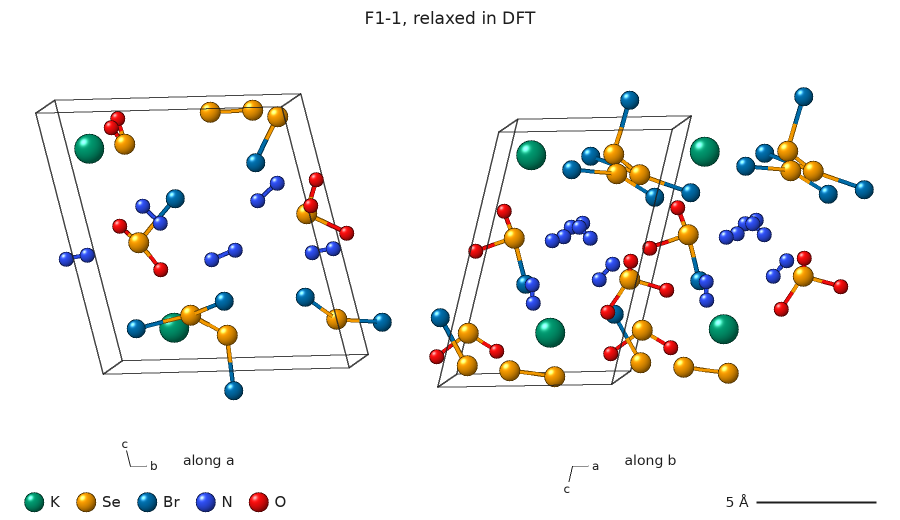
F1-1, relaxed in DFT, seen along a (left) and along b (right), with its conventional cell outlined. The bonds of K are left out.

Volume 25.47 Å³/atom. Energy +1.8 meV/atom above DFT's lowest, where the learned potential had +1.6 above its own lowest of these.
On the final k-mesh, 4×3×2, the largest force is 0.031 eV/Å.
The gap is 1.83 eV, and the smallest direct one 1.89 eV.
The valence top lies at X, and is 76% Se p and 20% Br p. Its inverse masses along x, y and z are 0.56, 0.33 and 0.27 per electron mass.
The conduction bottom lies at Γ, and is 55% Se p, 31% Br p, 4% Se s and 4% Br s. Its inverse masses along x, y and z are 0.10, 0.17 and 0.39 per electron mass.
The relaxation and the bands in r²SCAN+rVV10 took 5118 s on 16 CPU cores (AMD EPYC).
In our DFT code, on that code's own k-mesh, r²SCAN without rVV10 gives a gap of 1.90 eV and the hybrid with 27.4% exact exchange 3.64 eV. That share is 1/ε∞, with ε∞ = 3.65 from r²SCAN's linear response for S2, since this one's own ε∞ wasn't calculated. Adding the shift gives 3.57 eV.
The bands nearest the valence top, in eV from it:
Γ: -1.14 -1.06 -0.87 -0.69 -0.65 -0.52 -0.39 -0.16 1.85 2.02 2.13 2.27 2.52 2.72 2.95 2.98
X: -1.15 -1.05 -0.99 -0.74 -0.66 -0.59 -0.44 0.02 1.91 1.97 2.15 2.27 2.55 2.67 3.07 3.10
Y: -1.15 -1.09 -0.85 -0.67 -0.65 -0.53 -0.40 -0.19 1.90 2.01 2.14 2.35 2.49 2.70 2.85 3.07
Z: -1.15 -1.10 -0.97 -0.70 -0.59 -0.51 -0.44 -0.16 1.89 2.03 2.15 2.34 2.48 2.56 2.97 3.17
R: -1.22 -1.16 -1.01 -0.84 -0.63 -0.56 -0.37 0.00 1.89 2.05 2.15 2.26 2.52 2.69 2.94 3.16
T: -1.14 -1.10 -0.97 -0.71 -0.57 -0.49 -0.42 -0.14 1.86 1.98 2.17 2.27 2.48 2.67 3.00 3.10
U: -1.23 -1.19 -0.99 -0.83 -0.60 -0.58 -0.38 -0.06 1.96 2.00 2.15 2.29 2.47 2.67 3.06 3.11
V: -1.14 -1.05 -1.00 -0.77 -0.66 -0.63 -0.43 -0.02 1.91 2.01 2.13 2.29 2.55 2.63 2.99 3.24
0.5 of the way from Γ to X: -1.17 -1.04 -0.93 -0.72 -0.64 -0.59 -0.40 -0.07 1.88 1.99 2.14 2.27 2.52 2.72 2.98 3.06
0.5 of the way from Y to Γ: -1.14 -1.07 -0.86 -0.68 -0.65 -0.53 -0.39 -0.17 1.88 2.02 2.13 2.30 2.51 2.71 2.89 3.03
0.5 of the way from Γ to Z: -1.14 -1.05 -0.94 -0.69 -0.63 -0.52 -0.41 -0.16 1.87 2.03 2.14 2.29 2.49 2.65 2.95 3.10
0.5 of the way from R to Γ: -1.17 -1.11 -0.93 -0.79 -0.64 -0.55 -0.38 -0.07 1.86 2.05 2.14 2.26 2.52 2.70 2.94 3.08
0.5 of the way from Γ to T: -1.14 -1.05 -0.94 -0.69 -0.61 -0.51 -0.41 -0.15 1.86 2.00 2.15 2.27 2.50 2.67 2.98 3.04
0.5 of the way from U to Γ: -1.16 -1.12 -0.93 -0.78 -0.63 -0.56 -0.39 -0.09 1.89 2.03 2.12 2.29 2.51 2.69 3.00 3.03
0.5 of the way from Γ to V: -1.17 -1.04 -0.92 -0.73 -0.64 -0.60 -0.40 -0.09 1.88 2.02 2.15 2.29 2.49 2.71 2.94 3.14
The density of states per eV and atom, smeared by 0.1 eV, against the energy in eV from the valence top. An orbital's share counts only what lies in the atoms' spheres. Energies with no states are left out. Columns: total, N p, O p, Se p, Br p.
-7.6: 0.17 0.00 0.07 0.04 0.00
-7.4: 0.13 0.00 0.06 0.04 0.00
-7.2: 0.02 0.00 0.01 0.01 0.00
-7.0: 0.24 0.01 0.10 0.06 0.00
-6.8: 0.06 0.00 0.02 0.01 0.00
-6.6: 0.22 0.11 0.02 0.01 0.00
-6.4: 1.05 0.62 0.06 0.04 0.01
-6.2: 0.99 0.60 0.06 0.04 0.01
-6.0: 0.77 0.39 0.09 0.06 0.01
-5.8: 0.27 0.06 0.07 0.05 0.01
-5.6: 0.16 0.02 0.04 0.03 0.01
-5.4: 0.40 0.12 0.06 0.07 0.02
-5.2: 0.70 0.18 0.08 0.16 0.04
-5.0: 0.82 0.32 0.07 0.12 0.04
-4.8: 0.66 0.19 0.09 0.12 0.04
-4.6: 0.43 0.04 0.07 0.10 0.05
-4.4: 0.61 0.02 0.11 0.16 0.07
-4.2: 0.60 0.01 0.06 0.19 0.08
-4.0: 0.38 0.01 0.02 0.13 0.04
-3.8: 0.37 0.00 0.02 0.14 0.04
-3.6: 0.30 0.00 0.03 0.11 0.03
-3.4: 0.29 0.00 0.14 0.03 0.01
-3.2: 0.25 0.00 0.13 0.02 0.02
-3.0: 0.27 0.00 0.09 0.03 0.05
-2.8: 0.49 0.00 0.17 0.04 0.09
-2.6: 0.53 0.00 0.19 0.05 0.09
-2.4: 0.75 0.00 0.18 0.07 0.20
-2.2: 0.63 0.00 0.11 0.05 0.21
-2.0: 0.86 0.00 0.24 0.05 0.26
-1.8: 1.12 0.00 0.25 0.07 0.37
-1.6: 1.09 0.00 0.23 0.07 0.38
-1.4: 0.51 0.00 0.11 0.05 0.16
-1.2: 0.52 0.00 0.10 0.10 0.12
-1.0: 0.47 0.00 0.05 0.12 0.11
-0.8: 0.36 0.00 0.01 0.11 0.09
-0.6: 0.58 0.00 0.01 0.19 0.14
-0.4: 0.36 0.00 0.00 0.13 0.09
-0.2: 0.16 0.00 0.00 0.07 0.02
0.0: 0.17 0.00 0.00 0.08 0.02
0.2: 0.01 0.00 0.00 0.00 0.00
1.8: 0.19 0.00 0.00 0.07 0.04
2.0: 0.48 0.00 0.01 0.17 0.10
2.2: 0.43 0.00 0.02 0.15 0.09
2.4: 0.31 0.00 0.01 0.11 0.06
2.6: 0.35 0.00 0.01 0.14 0.05
2.8: 0.18 0.00 0.01 0.07 0.01
3.0: 0.35 0.00 0.03 0.15 0.01
3.2: 0.42 0.01 0.04 0.16 0.01
3.4: 0.42 0.02 0.04 0.15 0.01
3.6: 0.44 0.11 0.02 0.10 0.01
3.8: 0.72 0.30 0.02 0.09 0.01
4.0: 0.82 0.33 0.03 0.11 0.01
4.2: 1.00 0.45 0.03 0.11 0.01
4.4: 0.43 0.20 0.01 0.05 0.00
4.6: 0.05 0.01 0.01 0.01 0.00
4.8: 0.24 0.01 0.05 0.05 0.00
5.0: 0.04 0.00 0.01 0.01 0.00
5.4: 0.01 0.00 0.00 0.00 0.00
5.6: 0.23 0.01 0.04 0.04 0.00
5.8: 0.56 0.02 0.11 0.09 0.01
6.0: 0.21 0.01 0.04 0.03 0.00
6.2: 0.14 0.00 0.01 0.01 0.00
6.4: 0.15 0.00 0.02 0.01 0.00
6.6: 0.24 0.00 0.02 0.02 0.00
6.8: 0.23 0.00 0.01 0.01 0.00
7.0: 0.31 0.01 0.01 0.01 0.01
7.2: 0.38 0.01 0.01 0.02 0.01
7.4: 0.44 0.01 0.01 0.02 0.01
7.6: 0.47 0.01 0.01 0.02 0.01
7.8: 0.53 0.01 0.01 0.02 0.01

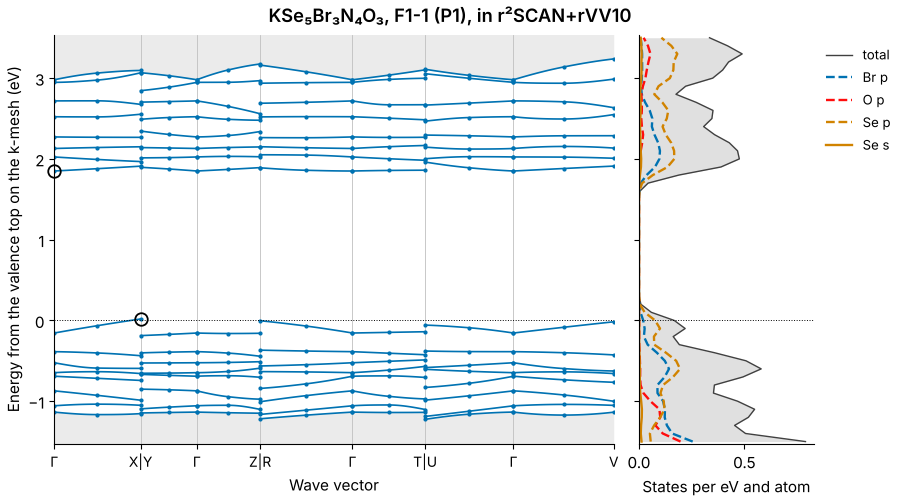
Bands and density of states of F1-1, in its cell of 32 atoms. The gap is 1.83 eV and indirect. The valence top lies at X with most weight on Se p, and the conduction bottom at Γ with most on Se p. Dots are calculated levels and lines join them in order of energy; only 16 bands round the valence top were kept, and any others lie in the grey areas. Rings mark the band edges.

F1-SQS, a special quasirandom structure of polymorph F1, has 32 atoms in the cell that was calculated.
Relaxed:
P1; a 7.777, b 10.452, c 10.886, α 106.8, β 106.1, γ 99.4
K 0.964 0.928 0.996
K 0.095 0.760 0.638
Se 0.601 0.099 0.946
Se 0.703 0.949 0.661
Se 0.455 0.884 0.954
Se 0.086 0.158 0.803
Se 0.854 0.558 0.859
Se 0.013 0.400 0.040
Se 0.687 0.171 0.331
Se 0.872 0.031 0.297
Se 0.453 0.128 0.110
Se 0.475 0.925 0.468
Br 0.048 0.714 0.151
Br 0.145 0.197 0.280
Br 0.249 0.031 0.564
Br 0.648 0.386 0.635
Br 0.647 0.803 0.300
Br 0.523 0.710 0.764
N 0.344 0.538 0.368
N 0.710 0.476 0.295
N 0.820 0.552 0.386
N 0.261 0.590 0.422
N 0.107 0.455 0.604
N 0.510 0.522 0.984
N 0.410 0.452 0.005
N 0.132 0.363 0.628
O 0.867 0.117 0.679
O 0.095 0.008 0.821
O 0.977 0.666 0.814
O 0.027 0.223 0.956
O 0.798 0.369 0.030
O 0.006 0.444 0.888
K has 5 or 7 Br/N/O at 2.65–3.56 Å (uncounted ones from 3.21); Se has 0 to 3 Br/O at 1.62–2.72 Å (uncounted ones from 2.74); N–N contacts of 1.10 Å; Se–Se contacts of 2.24–2.63 Å.
By those neighbours, the K polyhedra share corners and edges with one another and form chains; the Se polyhedra share corners with one another and form isolated groups. All the bonds between cations and anions together form isolated groups and a three-dimensional network.
Volume 24.54 Å³/atom. Energy +23.5 meV/atom above DFT's lowest, where the learned potential had +32.4 above its own lowest of these.
On the final k-mesh, 3×3×3, the largest force is 0.027 eV/Å.
The gap is 1.67 eV, and the smallest direct one 1.69 eV.
The valence top lies at X, and is 84% Se p and 11% Br p. Its inverse masses along x, y and z are 0.10, 0.04 and 0.15 per electron mass.
The conduction bottom lies at Y, and is 67% Se p, 19% Br p, 4% Se d and 4% Se s. Its inverse masses along x, y and z are 1.40, 0.10 and 0.78 per electron mass.
The relaxation and the bands in r²SCAN+rVV10 took 3054 s on 16 CPU cores (AMD EPYC).
In our DFT code, on that code's own k-mesh, r²SCAN without rVV10 gives a gap of 1.68 eV and the hybrid with 27.4% exact exchange 3.47 eV. That share is 1/ε∞, with ε∞ = 3.65 from r²SCAN's linear response for S2, since this one's own ε∞ wasn't calculated. Adding the shift gives 3.45 eV.

S1, an ordered state, has 64 atoms in the cell that was calculated.
Its relaxation, from the learned potential's structure, with the volume in Å³/atom, the pressure in GPa, the largest force in eV/Å and the energy in meV/atom above the last step's:
24.771 +0.68 0.721 +2.65
24.279 +0.90 0.731 +2.94
24.752 0.00 0.147 +0.54
24.699 -0.12 0.180 +0.64
24.742 0.00 0.089 +0.18
24.746 -0.01 0.094 +0.14
24.758 -0.03 0.049 +0.05
24.723 -0.02 0.066 +0.06
24.702 -0.02 0.075 +0.03
24.691 -0.01 0.088 +0.01
24.703 0.00 0.072 0.00
24.869 -0.07 0.122 +0.05
24.754 -0.02 0.013 0.00
Relaxed:
P1; a 7.727, b 11.108, c 19.835, α 79.5, β 85.0, γ 71.2
K 0.226 0.171 0.052
K 0.956 0.826 0.072
K 0.226 0.171 0.552
K 0.955 0.825 0.572
Se 0.667 0.861 0.441
Se 0.046 0.124 0.411
Se 0.749 0.133 0.112
Se 0.441 0.600 0.108
Se 0.550 0.384 0.005
Se 0.459 0.120 0.302
Se 0.215 0.028 0.325
Se 0.584 0.081 0.412
Se 0.477 0.913 0.165
Se 0.681 0.876 0.249
Se 0.667 0.861 0.941
Se 0.046 0.124 0.912
Se 0.748 0.133 0.612
Se 0.441 0.600 0.608
Se 0.549 0.384 0.505
Se 0.458 0.120 0.802
Se 0.215 0.028 0.825
Se 0.585 0.081 0.911
Se 0.477 0.912 0.665
Se 0.680 0.876 0.749
Br 0.978 0.798 0.389
Br 0.840 0.317 0.353
Br 0.271 0.795 0.216
Br 0.566 0.423 0.202
Br 0.885 0.669 0.226
Br 0.326 0.880 0.012
Br 0.978 0.798 0.889
Br 0.840 0.317 0.853
Br 0.271 0.795 0.716
Br 0.565 0.423 0.702
Br 0.885 0.669 0.726
Br 0.326 0.879 0.512
N 0.452 0.642 0.375
N 0.256 0.397 0.389
N 0.219 0.473 0.344
N 0.598 0.631 0.373
N 0.117 0.376 0.205
N 0.942 0.565 0.031
N 0.997 0.466 0.021
N 0.115 0.311 0.170
N 0.599 0.630 0.874
N 0.257 0.396 0.889
N 0.217 0.471 0.844
N 0.452 0.641 0.875
N 0.116 0.375 0.705
N 0.942 0.564 0.531
N 0.996 0.465 0.521
N 0.115 0.311 0.670
O 0.969 0.059 0.105
O 0.648 0.052 0.075
O 0.235 0.601 0.101
O 0.396 0.338 0.055
O 0.756 0.271 0.034
O 0.568 0.524 0.038
O 0.969 0.059 0.605
O 0.647 0.051 0.574
O 0.234 0.601 0.601
O 0.396 0.338 0.555
O 0.755 0.271 0.534
O 0.568 0.524 0.538
K has 5 or 8 Br/N/O at 2.61–3.81 Å (uncounted ones from 3.13); Se has 0 to 3 Br/O at 1.61–2.84 Å (uncounted ones from 1.98); N–N contacts of 1.10 Å; Se–Se contacts of 2.27–2.39 Å.
By those neighbours, the K polyhedra share edges with one another and form isolated groups; the Se polyhedra share corners with one another and form isolated groups. All the bonds between cations and anions together form isolated groups and sheets.

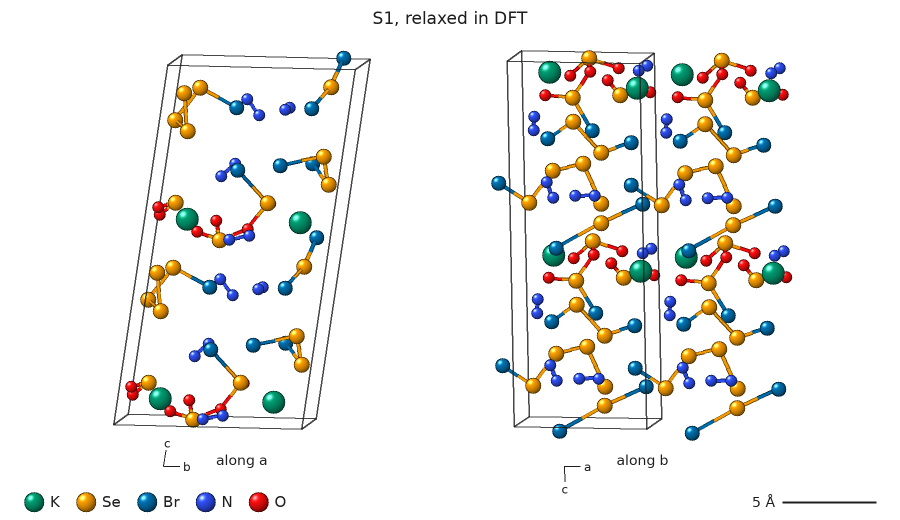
S1, relaxed in DFT, seen along a (left) and along b (right), with its conventional cell outlined. The bonds of K are left out.

Volume 24.75 Å³/atom. Energy +0.3 meV/atom above DFT's lowest, where the learned potential had 0.0 above its own lowest of these.
On the final k-mesh, 3×3×2, the largest force is 0.016 eV/Å.
The gap is 2.02 eV, and direct to within 0.005 eV.
The valence top lies at k = (-0.333, 0.333, 0.500) in the calculated cell's axes, and is 70% Se p and 25% Br p. Its inverse masses along x, y and z are 0.15, 0.10 and 0.12 per electron mass.
The conduction bottom lies at k = (0.333, 0.333, 0.000) in the calculated cell's axes, and is 53% Se p, 25% Br p, 8% O p, 5% Se s and 3% Br s. Its inverse masses along x, y and z are 0.17, 0.85 and 0.89 per electron mass.
The relaxation and the bands in r²SCAN+rVV10 took 14992 s on 16 CPU cores (AMD EPYC).
In our DFT code, on that code's own k-mesh, r²SCAN without rVV10 gives a gap of 2.05 eV and the hybrid with 27.4% exact exchange 3.80 eV. That share is 1/ε∞, with ε∞ = 3.65 from r²SCAN's linear response for S2, since this one's own ε∞ wasn't calculated. Adding the shift gives 3.77 eV.
The density of states per eV and atom, smeared by 0.1 eV, against the energy in eV from the valence top. An orbital's share counts only what lies in the atoms' spheres. Energies with no states are left out. Columns: total, N p, O p, Se p, Br p.
-8.0: 0.03 0.00 0.00 0.00 0.00
-7.6: 0.01 0.00 0.00 0.00 0.00
-7.4: 0.22 0.00 0.09 0.06 0.00
-7.2: 0.08 0.00 0.04 0.02 0.00
-7.0: 0.13 0.00 0.05 0.03 0.00
-6.8: 0.17 0.01 0.07 0.04 0.00
-6.6: 0.05 0.02 0.00 0.00 0.00
-6.4: 0.51 0.28 0.04 0.03 0.00
-6.2: 0.65 0.39 0.04 0.02 0.00
-6.0: 0.99 0.66 0.02 0.02 0.01
-5.8: 0.68 0.36 0.07 0.04 0.01
-5.6: 0.52 0.06 0.16 0.10 0.02
-5.4: 0.42 0.05 0.11 0.10 0.02
-5.2: 0.55 0.17 0.05 0.11 0.03
-5.0: 0.58 0.21 0.04 0.09 0.03
-4.8: 0.62 0.20 0.07 0.10 0.04
-4.6: 0.77 0.16 0.11 0.17 0.05
-4.4: 0.54 0.06 0.05 0.15 0.07
-4.2: 0.45 0.02 0.09 0.13 0.05
-4.0: 0.50 0.02 0.04 0.17 0.05
-3.8: 0.38 0.01 0.05 0.12 0.04
-3.6: 0.44 0.01 0.02 0.17 0.05
-3.4: 0.17 0.00 0.03 0.05 0.02
-3.2: 0.24 0.00 0.13 0.01 0.02
-3.0: 0.13 0.00 0.07 0.01 0.01
-2.8: 0.32 0.00 0.15 0.02 0.03
-2.6: 0.62 0.00 0.21 0.06 0.12
-2.4: 0.68 0.00 0.23 0.06 0.13
-2.2: 0.68 0.01 0.21 0.06 0.15
-2.0: 0.71 0.00 0.18 0.06 0.19
-1.8: 0.85 0.00 0.18 0.06 0.28
-1.6: 1.10 0.00 0.20 0.09 0.39
-1.4: 0.90 0.00 0.17 0.07 0.32
-1.2: 0.63 0.00 0.14 0.08 0.18
-1.0: 0.47 0.00 0.07 0.07 0.15
-0.8: 0.46 0.00 0.03 0.12 0.14
-0.6: 0.47 0.00 0.01 0.14 0.13
-0.4: 0.51 0.00 0.01 0.17 0.13
-0.2: 0.28 0.00 0.00 0.10 0.06
0.0: 0.25 0.00 0.00 0.10 0.04
0.2: 0.02 0.00 0.00 0.01 0.00
2.0: 0.13 0.00 0.01 0.04 0.02
2.2: 0.27 0.00 0.01 0.09 0.05
2.4: 0.60 0.01 0.02 0.22 0.11
2.6: 0.48 0.01 0.02 0.19 0.07
2.8: 0.47 0.01 0.02 0.19 0.06
3.0: 0.42 0.01 0.03 0.17 0.04
3.2: 0.42 0.02 0.04 0.16 0.02
3.4: 0.39 0.02 0.03 0.16 0.02
3.6: 0.27 0.03 0.01 0.10 0.01
3.8: 0.42 0.15 0.01 0.07 0.01
4.0: 0.66 0.25 0.02 0.09 0.01
4.2: 0.73 0.35 0.02 0.06 0.01
4.4: 0.57 0.31 0.01 0.02 0.00
4.6: 0.47 0.23 0.02 0.04 0.00
4.8: 0.24 0.07 0.03 0.04 0.00
5.0: 0.01 0.00 0.00 0.00 0.00
5.2: 0.14 0.01 0.03 0.02 0.00
5.4: 0.42 0.02 0.09 0.08 0.01
5.6: 0.10 0.00 0.02 0.02 0.00
5.8: 0.34 0.01 0.07 0.06 0.00
6.0: 0.25 0.01 0.06 0.04 0.00
6.2: 0.05 0.00 0.00 0.00 0.00
6.4: 0.14 0.00 0.02 0.01 0.00
6.6: 0.23 0.00 0.04 0.02 0.00
6.8: 0.13 0.00 0.01 0.01 0.00
7.0: 0.31 0.00 0.01 0.02 0.01
7.2: 0.22 0.00 0.01 0.01 0.00
7.4: 0.40 0.01 0.01 0.02 0.01
7.6: 0.43 0.01 0.01 0.02 0.01
7.8: 0.46 0.01 0.01 0.02 0.01
8.0: 0.47 0.01 0.01 0.02 0.01

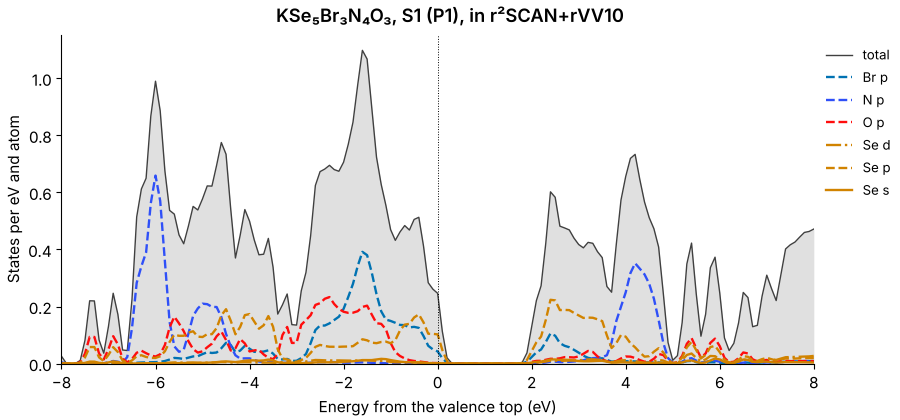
Density of states of S1, smeared by 0.1 eV. The gap on the k-mesh is 2.02 eV. The valence top has most weight on Se p, and the conduction bottom on Se p. No bands along a path were calculated for this cell of 64 atoms.

S1468, an ordered state, has 32 atoms in the cell that was calculated.
Relaxed:
P1; a 6.383, b 11.631, c 12.697, α 111.4, β 103.8, γ 95.6
K 0.152 0.108 0.559
K 0.687 0.785 0.678
Se 0.346 0.195 0.877
Se 0.682 0.066 0.646
Se 0.217 0.505 0.002
Se 0.565 0.550 0.971
Se 0.317 0.961 0.805
Se 0.000 0.588 0.890
Se 0.416 0.477 0.697
Se 0.723 0.252 0.909
Se 0.911 0.227 0.074
Se 0.858 0.408 0.690
Br 0.601 0.052 0.433
Br 0.608 0.767 0.023
Br 0.149 0.656 0.656
Br 0.953 0.425 0.226
Br 0.258 0.356 0.482
Br 0.105 0.945 0.938
N 0.037 0.044 0.301
N 0.051 0.834 0.411
N 0.053 0.733 0.376
N 0.000 0.024 0.206
N 0.558 0.636 0.412
N 0.448 0.245 0.231
N 0.531 0.164 0.215
N 0.521 0.587 0.315
O 0.890 0.992 0.655
O 0.458 0.966 0.628
O 0.587 0.356 0.706
O 0.991 0.300 0.709
O 0.623 0.581 0.710
O 0.565 0.950 0.866
K has 8 Br/N/O at 2.57–3.61 Å (uncounted ones from 3.39); Se has 0 to 3 Br/O at 1.63–2.46 Å; N–N contacts of 1.10 Å; Se–Se contacts of 2.28–2.51 Å.
By those neighbours, the K polyhedra share corners with one another and form chains; the Se polyhedra share corners with one another and form isolated groups. All the bonds between cations and anions together form isolated groups and sheets.
Volume 26.07 Å³/atom. Energy +18.6 meV/atom above DFT's lowest, where the learned potential had +25.1 above its own lowest of these.
On the final k-mesh, 4×2×2, the largest force is 0.033 eV/Å.
The gap is 1.95 eV, and the smallest direct one 1.96 eV.
The valence top lies at Γ, and is 67% Se p, 27% Br p and 3% O p. Its inverse masses along x, y and z are 1.52, 0.09 and 0.07 per electron mass.
The conduction bottom lies at T_2, and is 51% Se p, 27% Br p, 8% O p, 6% Se s and 3% Se d. Its inverse masses along x, y and z are 0.14, 0.08 and 0.04 per electron mass.
The relaxation and the bands in r²SCAN+rVV10 took 4252 s on 16 CPU cores (AMD EPYC).
In our DFT code, on that code's own k-mesh, r²SCAN without rVV10 gives a gap of 1.97 eV and the hybrid with 27.4% exact exchange 3.62 eV. That share is 1/ε∞, with ε∞ = 3.65 from r²SCAN's linear response for S2, since this one's own ε∞ wasn't calculated. Adding the shift gives 3.59 eV.

S2, an ordered state, has 64 atoms in the cell that was calculated.
Its relaxation, from the learned potential's structure, with the volume in Å³/atom, the pressure in GPa, the largest force in eV/Å and the energy in meV/atom above the last step's:
25.743 +0.65 0.733 +3.44
25.232 +0.88 0.743 +3.73
25.693 +0.26 0.279 +1.27
25.657 -0.11 0.178 +0.94
25.680 -0.09 0.136 +0.72
25.687 0.00 0.089 +0.65
25.657 -0.01 0.107 +0.49
25.620 -0.03 0.153 +0.44
25.630 -0.05 0.176 +0.39
25.630 -0.01 0.197 +0.39
25.633 -0.01 0.193 +0.34
25.625 -0.02 0.073 +0.33
25.614 -0.03 0.166 +0.31
25.596 -0.03 0.250 +0.29
25.591 +0.03 0.369 +0.30
25.596 -0.04 0.252 +0.05
25.088 +0.18 0.234 +0.29
25.533 -0.01 0.027 0.00
Relaxed:
P1; a 10.006, b 13.647, c 13.976, α 118.5, β 96.7, γ 96.4
K 0.907 0.245 0.308
K 0.723 0.914 0.893
K 0.909 0.246 0.809
K 0.723 0.914 0.393
Se 0.099 0.769 0.400
Se 0.077 0.068 0.129
Se 0.740 0.198 0.513
Se 0.787 0.597 0.770
Se 0.979 0.428 0.662
Se 0.165 0.025 0.366
Se 0.246 0.013 0.211
Se 0.030 0.838 0.787
Se 0.597 0.023 0.173
Se 0.614 0.844 0.627
Se 0.099 0.769 0.901
Se 0.076 0.067 0.628
Se 0.740 0.199 0.012
Se 0.788 0.597 0.270
Se 0.980 0.428 0.162
Se 0.166 0.024 0.866
Se 0.246 0.012 0.710
Se 0.029 0.839 0.287
Se 0.597 0.023 0.673
Se 0.614 0.844 0.127
Br 0.266 0.653 0.816
Br 0.197 0.261 0.181
Br 0.450 0.011 0.517
Br 0.581 0.451 0.679
Br 0.428 0.783 0.694
Br 0.898 0.854 0.556
Br 0.265 0.654 0.316
Br 0.195 0.260 0.681
Br 0.450 0.012 0.017
Br 0.581 0.451 0.180
Br 0.427 0.783 0.193
Br 0.898 0.855 0.056
N 0.450 0.533 0.461
N 0.188 0.311 0.442
N 0.292 0.326 0.488
N 0.556 0.564 0.461
N 0.523 0.292 0.349
N 0.100 0.615 0.516
N 0.066 0.530 0.503
N 0.629 0.301 0.336
N 0.456 0.534 0.963
N 0.191 0.311 0.943
N 0.295 0.323 0.986
N 0.561 0.565 0.961
N 0.523 0.292 0.845
N 0.100 0.615 0.016
N 0.066 0.529 0.003
N 0.630 0.301 0.835
O 0.811 0.144 0.083
O 0.751 0.113 0.382
O 0.742 0.697 0.750
O 0.894 0.315 0.533
O 0.917 0.410 0.256
O 0.882 0.536 0.660
O 0.812 0.144 0.583
O 0.752 0.113 0.881
O 0.742 0.696 0.250
O 0.895 0.315 0.033
O 0.915 0.410 0.756
O 0.882 0.535 0.160
K has 6 or 7 Br/N/O at 2.68–3.61 Å (uncounted ones from 3.52); Se has 0 to 3 Br/O at 1.62–2.88 Å (uncounted ones from 1.98); N–N contacts of 1.10 Å; Se–Se contacts of 2.24–2.39 Å.
By those neighbours, the K polyhedra share corners with one another and form chains; the Se polyhedra share corners with one another and form isolated groups. All the bonds between cations and anions together form isolated groups and sheets.

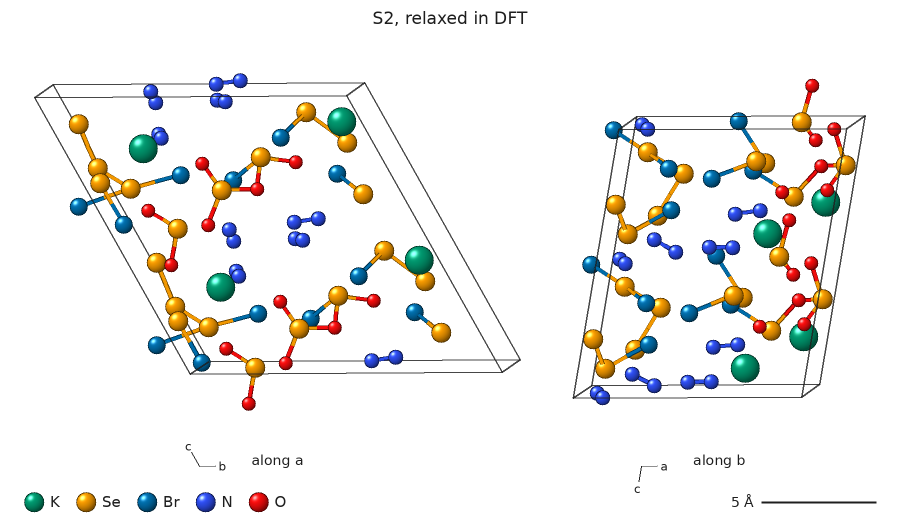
S2, relaxed in DFT, seen along a (left) and along b (right), with its conventional cell outlined. The bonds of K are left out.

Volume 25.53 Å³/atom. Energy 0.0 meV/atom above DFT's lowest, where the learned potential had +0.1 above its own lowest of these.
On the final k-mesh, 3×2×2, the largest force is 0.029 eV/Å.
The gap is 1.95 eV, and direct.
The valence top lies at k = (0.000, 0.500, 0.000) in the calculated cell's axes, and is 78% Se p and 18% Br p. Its inverse masses along x, y and z are 0.12, 0.29 and 0.54 per electron mass.
The conduction bottom lies at k = (0.000, 0.500, 0.000) in the calculated cell's axes, and is 52% Se p, 33% Br p, 4% Se s and 3% Br s. Its inverse masses along x, y and z are 0.19, 0.16 and 0.17 per electron mass.
The relaxation and the bands in r²SCAN+rVV10 took 20598 s on 16 CPU cores (AMD EPYC).
In our DFT code, on that code's own k-mesh, r²SCAN without rVV10 gives a gap of 1.97 eV and the hybrid with 27.4% exact exchange 3.70 eV. That share is 1/ε∞, with ε∞ = 3.65 from r²SCAN's linear response for this state. Adding the shift gives 3.68 eV.
The density of states per eV and atom, smeared by 0.1 eV, against the energy in eV from the valence top. An orbital's share counts only what lies in the atoms' spheres. Energies with no states are left out. Columns: total, N p, O p, Se p, Br p.
-7.6: 0.16 0.00 0.07 0.04 0.00
-7.4: 0.14 0.00 0.06 0.04 0.00
-7.2: 0.11 0.00 0.04 0.03 0.00
-7.0: 0.20 0.00 0.08 0.05 0.00
-6.8: 0.10 0.06 0.00 0.00 0.00
-6.6: 0.51 0.31 0.02 0.02 0.00
-6.4: 0.74 0.41 0.06 0.04 0.01
-6.2: 0.68 0.39 0.05 0.03 0.01
-6.0: 0.97 0.49 0.12 0.07 0.01
-5.8: 0.43 0.10 0.10 0.07 0.02
-5.6: 0.19 0.06 0.04 0.03 0.00
-5.4: 0.45 0.14 0.09 0.07 0.01
-5.2: 0.59 0.18 0.07 0.10 0.04
-5.0: 0.72 0.21 0.08 0.13 0.05
-4.8: 0.80 0.19 0.09 0.17 0.06
-4.6: 0.51 0.09 0.04 0.14 0.05
-4.4: 0.45 0.02 0.07 0.13 0.05
-4.2: 0.39 0.01 0.07 0.11 0.05
-4.0: 0.35 0.01 0.02 0.12 0.04
-3.8: 0.43 0.01 0.03 0.15 0.05
-3.6: 0.16 0.00 0.02 0.05 0.02
-3.4: 0.31 0.00 0.11 0.05 0.02
-3.2: 0.34 0.00 0.14 0.05 0.03
-3.0: 0.39 0.00 0.17 0.04 0.03
-2.8: 0.48 0.00 0.17 0.05 0.08
-2.6: 0.62 0.00 0.21 0.06 0.11
-2.4: 0.67 0.00 0.20 0.08 0.14
-2.2: 0.65 0.00 0.14 0.07 0.17
-2.0: 0.95 0.00 0.22 0.06 0.31
-1.8: 1.20 0.01 0.25 0.07 0.42
-1.6: 0.93 0.00 0.16 0.07 0.35
-1.4: 0.62 0.00 0.12 0.07 0.20
-1.2: 0.51 0.00 0.07 0.08 0.17
-1.0: 0.36 0.00 0.01 0.08 0.12
-0.8: 0.43 0.00 0.01 0.12 0.12
-0.6: 0.33 0.00 0.01 0.11 0.08
-0.4: 0.34 0.00 0.01 0.14 0.06
-0.2: 0.38 0.00 0.01 0.16 0.06
0.0: 0.17 0.00 0.00 0.08 0.02
0.2: 0.01 0.00 0.00 0.00 0.00
1.8: 0.05 0.00 0.00 0.02 0.01
2.0: 0.30 0.00 0.00 0.11 0.06
2.2: 0.51 0.00 0.02 0.19 0.10
2.4: 0.37 0.00 0.02 0.14 0.07
2.6: 0.26 0.00 0.01 0.10 0.04
2.8: 0.35 0.01 0.02 0.14 0.04
3.0: 0.52 0.01 0.06 0.20 0.03
3.2: 0.47 0.03 0.05 0.17 0.02
3.4: 0.40 0.07 0.01 0.12 0.01
3.6: 0.67 0.20 0.01 0.15 0.01
3.8: 0.73 0.24 0.02 0.15 0.01
4.0: 0.62 0.22 0.04 0.09 0.01
4.2: 0.60 0.29 0.02 0.05 0.01
4.4: 0.43 0.22 0.01 0.03 0.00
4.6: 0.49 0.16 0.04 0.06 0.01
4.8: 0.11 0.01 0.02 0.02 0.00
5.4: 0.11 0.00 0.02 0.02 0.00
5.6: 0.40 0.01 0.09 0.06 0.00
5.8: 0.37 0.01 0.07 0.06 0.00
6.0: 0.08 0.00 0.01 0.01 0.00
6.2: 0.13 0.00 0.01 0.01 0.00
6.4: 0.27 0.00 0.03 0.02 0.01
6.6: 0.19 0.00 0.02 0.01 0.00
6.8: 0.21 0.00 0.01 0.01 0.00
7.0: 0.27 0.00 0.01 0.02 0.01
7.2: 0.24 0.00 0.01 0.01 0.01
7.4: 0.43 0.01 0.01 0.02 0.01
7.6: 0.53 0.01 0.01 0.02 0.01

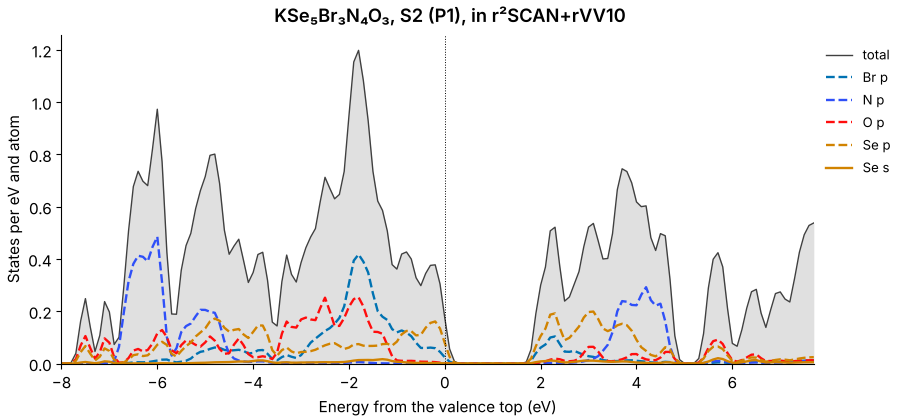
Density of states of S2, smeared by 0.1 eV. The gap on the k-mesh is 1.95 eV. The valence top has most weight on Se p, and the conduction bottom on Se p. No bands along a path were calculated for this cell of 64 atoms.

S20, an ordered state, has 64 atoms in the cell that was calculated.
Its relaxation, from the learned potential's structure, with the volume in Å³/atom, the pressure in GPa, the largest force in eV/Å and the energy in meV/atom above the last step's:
25.671 +0.62 0.688 +2.90
26.188 +0.45 0.676 +3.09
25.627 +0.21 0.208 +0.76
25.627 -0.10 0.205 +0.76
25.624 -0.12 0.191 +0.50
25.672 -0.17 0.179 +0.51
25.618 +0.01 0.085 +0.21
25.600 -0.01 0.085 +0.26
25.624 -0.04 0.082 +0.12
25.611 -0.06 0.099 +0.11
25.579 -0.02 0.088 +0.06
25.557 -0.01 0.080 +0.05
25.553 -0.03 0.122 +0.02
25.533 -0.01 0.142 +0.01
25.546 +0.02 0.032 0.00
Relaxed:
P1; a 9.812, b 12.998, c 14.735, α 113.8, β 100.2, γ 99.3
K 0.830 0.065 0.351
K 0.179 0.149 0.184
K 0.813 0.025 0.853
K 0.157 0.100 0.613
Se 0.201 0.920 0.736
Se 0.744 0.617 0.809
Se 0.839 0.179 0.146
Se 0.427 0.225 0.521
Se 0.522 0.014 0.013
Se 0.945 0.635 0.623
Se 0.966 0.627 0.782
Se 0.960 0.830 0.663
Se 0.230 0.432 0.498
Se 0.169 0.544 0.424
Se 0.289 0.886 0.177
Se 0.877 0.662 0.356
Se 0.811 0.126 0.639
Se 0.425 0.243 0.045
Se 0.501 0.984 0.461
Se 0.023 0.636 0.135
Se 0.078 0.729 0.317
Se 0.051 0.794 0.095
Se 0.061 0.310 0.988
Se 0.179 0.454 0.962
Br 0.267 0.856 0.563
Br 0.752 0.811 0.930
Br 0.022 0.348 0.530
Br 0.675 0.360 0.617
Br 0.106 0.425 0.239
Br 0.184 0.052 0.363
Br 0.397 0.768 0.054
Br 0.776 0.821 0.422
Br 0.819 0.316 0.938
Br 0.626 0.411 0.146
Br 0.146 0.377 0.780
Br 0.174 0.002 0.927
N 0.377 0.732 0.804
N 0.607 0.814 0.681
N 0.548 0.726 0.622
N 0.336 0.637 0.764
N 0.601 0.541 0.409
N 0.513 0.226 0.314
N 0.628 0.228 0.331
N 0.522 0.483 0.424
N 0.416 0.687 0.292
N 0.749 0.814 0.189
N 0.709 0.720 0.143
N 0.403 0.614 0.217
N 0.523 0.512 0.913
N 0.453 0.148 0.767
N 0.548 0.113 0.764
N 0.532 0.426 0.906
O 0.923 0.133 0.056
O 0.929 0.164 0.243
O 0.305 0.285 0.105
O 0.642 0.985 0.551
O 0.571 0.039 0.393
O 0.487 0.155 0.100
O 0.895 0.123 0.551
O 0.895 0.067 0.703
O 0.337 0.282 0.602
O 0.679 0.036 0.101
O 0.572 0.048 0.927
O 0.459 0.112 0.556
K has 7 or 8 Br/N/O at 2.62–3.72 Å (uncounted ones from 3.22); Se has 0 to 3 Br/O at 1.62–2.67 Å (uncounted ones from 2.01); N–N contacts of 1.10 Å; Se–Se contacts of 2.23–2.36 Å.
By those neighbours, the K polyhedra share corners and edges with one another and form chains; the Se polyhedra share corners with one another and form isolated groups. All the bonds between cations and anions together form isolated groups and sheets.

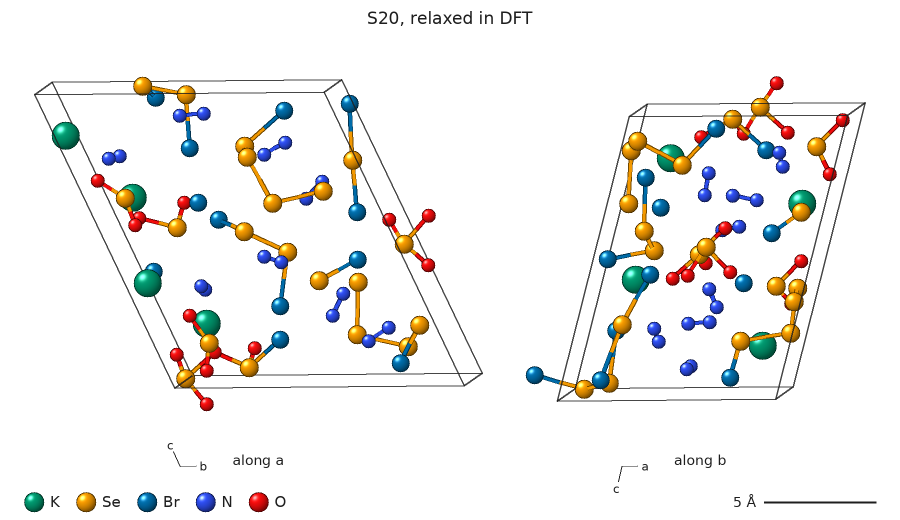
S20, relaxed in DFT, seen along a (left) and along b (right), with its conventional cell outlined. The bonds of K are left out.

Volume 25.55 Å³/atom. Energy +2.8 meV/atom above DFT's lowest, where the learned potential had +2.0 above its own lowest of these.
On the final k-mesh, 3×2×2, the largest force is 0.052 eV/Å.
The gap is 1.74 eV, and direct to within 0.005 eV.
The valence top lies at k = (0.000, 0.000, 0.500) in the calculated cell's axes, and is 74% Se p and 22% Br p. Its inverse masses along x, y and z are 0.04, 0.03 and 0.12 per electron mass.
The conduction bottom lies at k = (0.333, 0.500, 0.500) in the calculated cell's axes, and is 53% Se p, 34% Br p and 5% Se s. Its inverse masses along x, y and z are 0.04, 0.10 and 0.27 per electron mass.
The relaxation and the bands in r²SCAN+rVV10 took 13438 s on 16 CPU cores (Intel(R) Xeon(R) Processor).
In our DFT code, on that code's own k-mesh, r²SCAN without rVV10 gives a gap of 1.76 eV and the hybrid with 27.4% exact exchange 3.53 eV. That share is 1/ε∞, with ε∞ = 3.65 from r²SCAN's linear response for S2, since this one's own ε∞ wasn't calculated. Adding the shift gives 3.52 eV.
The density of states per eV and atom, smeared by 0.1 eV, against the energy in eV from the valence top. An orbital's share counts only what lies in the atoms' spheres. Energies with no states are left out. Columns: total, N p, O p, Se p, Br p.
-7.8: 0.02 0.00 0.01 0.01 0.00
-7.6: 0.23 0.00 0.09 0.06 0.00
-7.4: 0.06 0.00 0.03 0.02 0.00
-7.2: 0.02 0.00 0.01 0.01 0.00
-7.0: 0.23 0.02 0.08 0.05 0.00
-6.8: 0.17 0.07 0.03 0.02 0.00
-6.6: 0.38 0.22 0.03 0.02 0.00
-6.4: 0.91 0.55 0.05 0.03 0.01
-6.2: 1.04 0.59 0.08 0.05 0.01
-6.0: 0.53 0.28 0.05 0.04 0.01
-5.8: 0.30 0.05 0.08 0.06 0.01
-5.6: 0.42 0.09 0.08 0.08 0.03
-5.4: 0.54 0.15 0.07 0.10 0.04
-5.2: 0.72 0.23 0.08 0.13 0.04
-5.0: 0.72 0.23 0.07 0.14 0.04
-4.8: 0.48 0.11 0.07 0.10 0.03
-4.6: 0.45 0.04 0.07 0.12 0.05
-4.4: 0.59 0.02 0.11 0.16 0.07
-4.2: 0.34 0.01 0.05 0.10 0.04
-4.0: 0.42 0.01 0.03 0.15 0.05
-3.8: 0.36 0.01 0.02 0.13 0.04
-3.6: 0.35 0.01 0.05 0.11 0.03
-3.4: 0.38 0.00 0.14 0.07 0.03
-3.2: 0.27 0.00 0.13 0.02 0.02
-3.0: 0.20 0.00 0.07 0.02 0.04
-2.8: 0.61 0.00 0.17 0.06 0.14
-2.6: 0.70 0.00 0.18 0.07 0.17
-2.4: 0.66 0.00 0.20 0.05 0.16
-2.2: 0.69 0.00 0.14 0.05 0.22
-2.0: 0.90 0.00 0.23 0.06 0.28
-1.8: 0.96 0.00 0.22 0.06 0.32
-1.6: 0.93 0.00 0.22 0.07 0.31
-1.4: 0.66 0.00 0.13 0.06 0.23
-1.2: 0.46 0.00 0.10 0.08 0.11
-1.0: 0.43 0.00 0.04 0.11 0.11
-0.8: 0.53 0.00 0.02 0.17 0.12
-0.6: 0.36 0.00 0.01 0.13 0.07
-0.4: 0.34 0.00 0.00 0.13 0.07
-0.2: 0.21 0.00 0.00 0.09 0.03
0.0: 0.15 0.00 0.00 0.07 0.02
0.2: 0.01 0.00 0.00 0.01 0.00
1.6: 0.04 0.00 0.00 0.01 0.01
1.8: 0.23 0.00 0.00 0.08 0.05
2.0: 0.33 0.00 0.01 0.11 0.07
2.2: 0.42 0.00 0.01 0.15 0.09
2.4: 0.43 0.00 0.02 0.16 0.09
2.6: 0.21 0.00 0.01 0.08 0.03
2.8: 0.36 0.01 0.03 0.14 0.02
3.0: 0.44 0.01 0.05 0.17 0.02
3.2: 0.37 0.03 0.04 0.12 0.01
3.4: 0.45 0.07 0.02 0.14 0.01
3.6: 0.65 0.17 0.02 0.15 0.01
3.8: 0.79 0.32 0.02 0.10 0.01
4.0: 0.71 0.31 0.02 0.08 0.01
4.2: 0.67 0.31 0.02 0.07 0.01
4.4: 0.43 0.20 0.01 0.05 0.00
4.6: 0.11 0.02 0.02 0.02 0.00
4.8: 0.18 0.00 0.04 0.04 0.00
5.0: 0.05 0.00 0.01 0.01 0.00
5.4: 0.10 0.00 0.02 0.02 0.00
5.6: 0.32 0.01 0.06 0.05 0.01
5.8: 0.37 0.01 0.07 0.06 0.01
6.0: 0.19 0.00 0.04 0.03 0.00
6.2: 0.17 0.00 0.02 0.01 0.00
6.4: 0.23 0.00 0.03 0.02 0.00
6.6: 0.21 0.00 0.02 0.02 0.00
6.8: 0.20 0.00 0.01 0.01 0.00
7.0: 0.26 0.00 0.01 0.02 0.01
7.2: 0.29 0.01 0.01 0.02 0.01
7.4: 0.42 0.01 0.01 0.02 0.01
7.6: 0.49 0.01 0.01 0.02 0.01

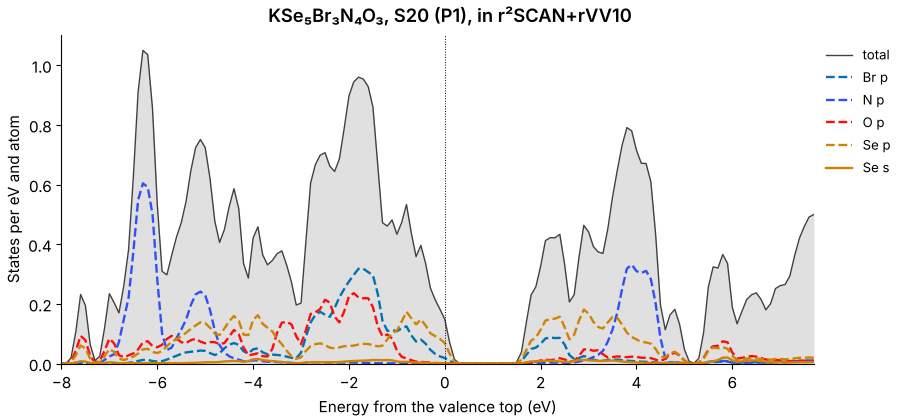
Density of states of S20, smeared by 0.1 eV. The gap on the k-mesh is 1.74 eV. The valence top has most weight on Se p, and the conduction bottom on Se p. No bands along a path were calculated for this cell of 64 atoms.

S3, an ordered state, has 32 atoms in the cell that was calculated.
Its relaxation, from the learned potential's structure, with the volume in Å³/atom, the pressure in GPa, the largest force in eV/Å and the energy in meV/atom above the last step's:
25.811 +0.65 0.752 +2.68
25.298 +0.86 0.775 +2.98
25.782 +0.11 0.163 +0.33
25.760 -0.07 0.130 +0.25
25.748 -0.04 0.078 +0.13
25.773 0.00 0.061 +0.16
25.747 -0.01 0.045 +0.02
25.727 -0.01 0.038 0.00
Relaxed:
P1; a 7.012, b 10.833, c 11.574, α 72.6, β 81.4, γ 80.6
K 0.568 0.897 0.801
K 0.050 0.820 0.096
Se 0.219 0.071 0.181
Se 0.774 0.096 0.912
Se 0.113 0.750 0.825
Se 0.030 0.751 0.460
Se 0.070 0.976 0.570
Se 0.370 0.361 0.932
Se 0.673 0.261 0.001
Se 0.193 0.180 0.981
Se 0.626 0.585 0.023
Se 0.461 0.606 0.199
Br 0.949 0.178 0.290
Br 0.960 0.203 0.720
Br 0.957 0.511 0.065
Br 0.218 0.569 0.587
Br 0.351 0.397 0.293
Br 0.564 0.894 0.113
N 0.803 0.421 0.434
N 0.481 0.167 0.649
N 0.477 0.273 0.607
N 0.813 0.519 0.440
N 0.677 0.553 0.702
N 0.628 0.949 0.400
N 0.504 0.016 0.424
N 0.670 0.649 0.718
O 0.925 0.836 0.880
O 0.292 0.744 0.906
O 0.105 0.740 0.324
O 0.216 0.890 0.685
O 0.858 0.925 0.616
O 0.166 0.876 0.462
K has 5 or 7 Br/N/O at 2.59–3.63 Å; Se has 0 to 3 Br/O at 1.62–2.46 Å (uncounted ones from 1.99); N–N contacts of 1.10 Å; Se–Se contacts of 2.24–2.36 Å.
By those neighbours, the K polyhedra share corners and edges with one another and form chains; the Se polyhedra share corners with one another and form isolated groups. All the bonds between cations and anions together form isolated groups and sheets.

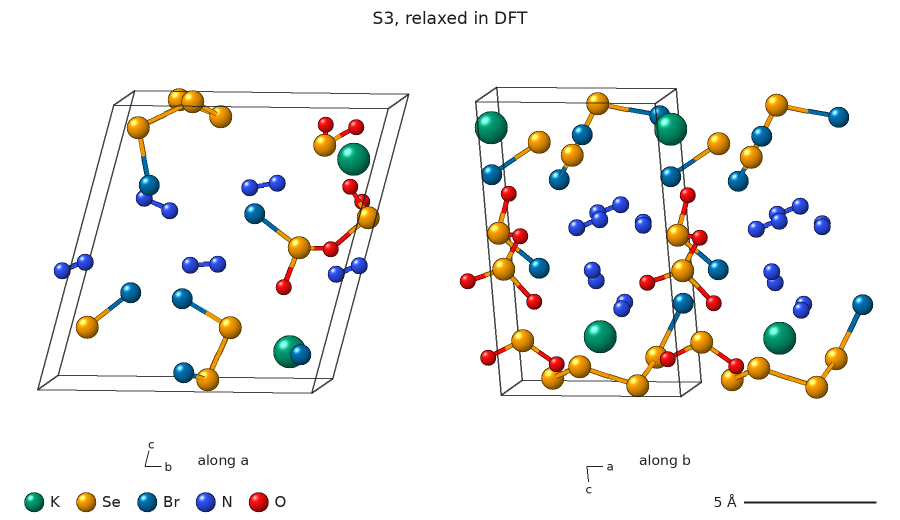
S3, relaxed in DFT, seen along a (left) and along b (right), with its conventional cell outlined. The bonds of K are left out.

Volume 25.73 Å³/atom. Energy +1.9 meV/atom above DFT's lowest, where the learned potential had +0.3 above its own lowest of these.
On the final k-mesh, 4×3×2, the largest force is 0.058 eV/Å.
The gap is 1.71 eV, and direct to within 0.005 eV.
The valence top lies at Y, and is 79% Se p and 18% Br p. Its inverse masses along x, y and z are 0.79, 0.28 and 0.03 per electron mass.
The conduction bottom lies at Γ, and is 54% Se p, 32% Br p, 4% Br s and 3% Se s. Its inverse masses along x, y and z are 0.42, 0.57 and 0.49 per electron mass.
The relaxation and the bands in r²SCAN+rVV10 took 3334 s on 16 CPU cores (Intel(R) Xeon(R) Processor @ 2.80GHz).
In our DFT code, on that code's own k-mesh, r²SCAN without rVV10 gives a gap of 1.73 eV and the hybrid with 27.4% exact exchange 3.43 eV. That share is 1/ε∞, with ε∞ = 3.65 from r²SCAN's linear response for S2, since this one's own ε∞ wasn't calculated. Adding the shift gives 3.41 eV.
The bands nearest the valence top, in eV from it:
Γ: -1.37 -1.21 -0.97 -0.88 -0.67 -0.61 -0.51 -0.01 1.71 1.90 2.03 2.42 2.48 2.61 2.75 2.85
X: -1.35 -1.20 -1.10 -0.77 -0.71 -0.57 -0.51 -0.18 1.84 1.87 2.00 2.31 2.42 2.70 2.77 2.95
Y: -1.42 -1.21 -0.97 -0.89 -0.65 -0.62 -0.51 0.00 1.78 1.87 2.06 2.42 2.42 2.61 2.72 2.83
Z: -1.40 -1.19 -0.99 -0.82 -0.72 -0.69 -0.40 -0.04 1.80 1.90 2.05 2.30 2.39 2.59 2.78 2.83
R: -1.42 -1.21 -1.08 -0.85 -0.72 -0.56 -0.43 -0.24 1.79 1.90 2.08 2.27 2.40 2.72 2.78 2.91
T: -1.43 -1.21 -0.98 -0.81 -0.73 -0.68 -0.40 -0.04 1.75 1.94 2.04 2.32 2.41 2.60 2.75 2.83
U: -1.44 -1.24 -1.09 -0.86 -0.73 -0.55 -0.43 -0.23 1.74 1.93 2.08 2.27 2.44 2.70 2.83 2.91
V: -1.36 -1.20 -1.10 -0.78 -0.71 -0.55 -0.52 -0.19 1.77 1.90 1.98 2.30 2.48 2.68 2.88 2.92
0.5 of the way from Γ to X: -1.39 -1.19 -1.10 -0.82 -0.67 -0.60 -0.50 -0.11 1.77 1.88 2.04 2.34 2.46 2.67 2.77 2.91
0.5 of the way from Y to Γ: -1.38 -1.21 -0.97 -0.89 -0.66 -0.62 -0.51 0.00 1.74 1.88 2.04 2.42 2.45 2.61 2.75 2.82
0.5 of the way from Γ to Z: -1.40 -1.18 -1.00 -0.81 -0.75 -0.64 -0.44 -0.03 1.75 1.90 2.04 2.37 2.43 2.60 2.77 2.83
0.5 of the way from R to Γ: -1.40 -1.21 -1.08 -0.81 -0.72 -0.59 -0.47 -0.13 1.78 1.90 2.03 2.33 2.43 2.68 2.78 2.88
0.5 of the way from Γ to T: -1.41 -1.19 -0.99 -0.82 -0.74 -0.64 -0.44 -0.02 1.74 1.89 2.04 2.37 2.44 2.61 2.75 2.83
0.5 of the way from U to Γ: -1.40 -1.22 -1.09 -0.82 -0.72 -0.60 -0.47 -0.12 1.80 1.90 2.06 2.33 2.38 2.68 2.81 2.85
0.5 of the way from Γ to V: -1.39 -1.19 -1.09 -0.82 -0.67 -0.60 -0.50 -0.12 1.74 1.89 2.02 2.35 2.49 2.65 2.79 2.88
The density of states per eV and atom, smeared by 0.1 eV, against the energy in eV from the valence top. An orbital's share counts only what lies in the atoms' spheres. Energies with no states are left out. Columns: total, N p, O p, Se p, Br p.
-8.0: 0.01 0.00 0.00 0.00 0.00
-7.8: 0.22 0.00 0.09 0.06 0.00
-7.6: 0.08 0.00 0.03 0.02 0.00
-7.4: 0.05 0.00 0.02 0.01 0.00
-7.2: 0.24 0.01 0.10 0.06 0.00
-7.0: 0.15 0.08 0.01 0.01 0.00
-6.8: 0.62 0.33 0.06 0.04 0.00
-6.6: 0.57 0.27 0.07 0.05 0.01
-6.4: 0.80 0.47 0.04 0.04 0.01
-6.2: 0.95 0.56 0.06 0.04 0.01
-6.0: 0.35 0.08 0.10 0.06 0.01
-5.8: 0.21 0.06 0.05 0.03 0.00
-5.6: 0.47 0.15 0.09 0.07 0.01
-5.4: 0.66 0.20 0.07 0.13 0.03
-5.2: 0.73 0.21 0.08 0.15 0.04
-5.0: 0.68 0.19 0.10 0.13 0.04
-4.8: 0.32 0.04 0.03 0.08 0.04
-4.6: 0.34 0.01 0.04 0.09 0.05
-4.4: 0.52 0.02 0.08 0.14 0.07
-4.2: 0.45 0.01 0.03 0.16 0.06
-4.0: 0.43 0.00 0.05 0.14 0.05
-3.8: 0.44 0.00 0.08 0.13 0.04
-3.6: 0.37 0.00 0.09 0.09 0.03
-3.4: 0.21 0.00 0.10 0.02 0.01
-3.2: 0.27 0.00 0.13 0.02 0.02
-3.0: 0.38 0.00 0.17 0.02 0.05
-2.8: 0.42 0.00 0.15 0.04 0.08
-2.6: 0.64 0.00 0.22 0.05 0.13
-2.4: 0.92 0.00 0.22 0.07 0.27
-2.2: 1.08 0.01 0.26 0.08 0.33
-2.0: 0.90 0.00 0.24 0.07 0.26
-1.8: 0.90 0.00 0.16 0.08 0.31
-1.6: 0.65 0.00 0.07 0.07 0.25
-1.4: 0.52 0.00 0.09 0.07 0.16
-1.2: 0.41 0.00 0.02 0.10 0.13
-1.0: 0.27 0.00 0.00 0.08 0.08
-0.8: 0.45 0.00 0.01 0.14 0.11
-0.6: 0.50 0.00 0.01 0.17 0.13
-0.4: 0.25 0.00 0.00 0.09 0.06
-0.2: 0.18 0.00 0.00 0.08 0.02
0.0: 0.12 0.00 0.00 0.06 0.01
0.2: 0.01 0.00 0.00 0.00 0.00
1.6: 0.06 0.00 0.00 0.02 0.01
1.8: 0.40 0.00 0.02 0.14 0.08
2.0: 0.40 0.00 0.02 0.14 0.08
2.2: 0.21 0.00 0.00 0.08 0.04
2.4: 0.42 0.00 0.00 0.15 0.09
2.6: 0.31 0.01 0.02 0.13 0.03
2.8: 0.56 0.02 0.06 0.22 0.02
3.0: 0.41 0.02 0.04 0.16 0.02
3.2: 0.43 0.10 0.01 0.11 0.01
3.4: 0.55 0.15 0.02 0.12 0.01
3.6: 0.65 0.26 0.02 0.08 0.01
3.8: 0.73 0.28 0.03 0.10 0.01
4.0: 0.63 0.25 0.02 0.09 0.01
4.2: 0.57 0.23 0.02 0.08 0.01
4.4: 0.39 0.12 0.04 0.06 0.01
4.6: 0.14 0.02 0.02 0.03 0.00
5.2: 0.13 0.00 0.03 0.02 0.00
5.4: 0.51 0.01 0.11 0.08 0.01
5.6: 0.29 0.01 0.06 0.05 0.00
5.8: 0.08 0.00 0.01 0.01 0.00
6.0: 0.21 0.00 0.02 0.02 0.00
6.2: 0.25 0.00 0.03 0.02 0.00
6.4: 0.14 0.00 0.01 0.01 0.00
6.6: 0.26 0.00 0.01 0.01 0.01
6.8: 0.35 0.01 0.01 0.02 0.01
7.0: 0.31 0.01 0.01 0.01 0.01
7.2: 0.35 0.01 0.01 0.02 0.01
7.4: 0.42 0.01 0.01 0.02 0.01
7.6: 0.49 0.01 0.01 0.02 0.01

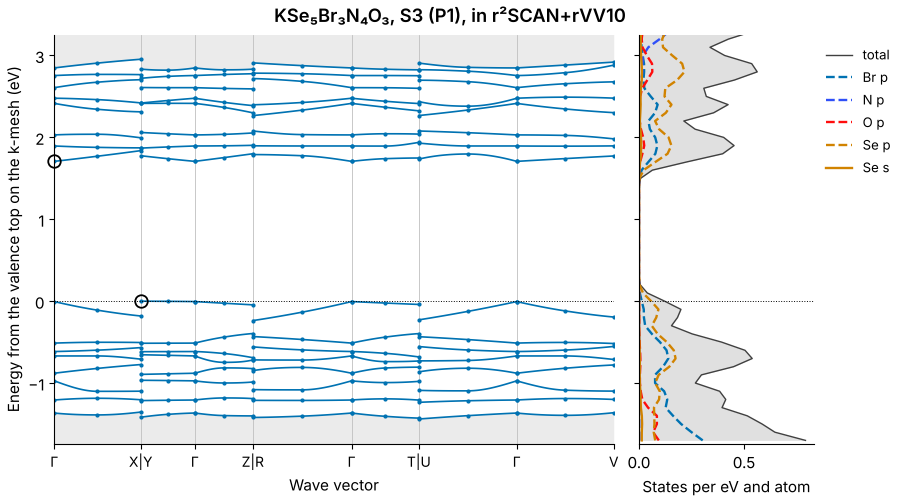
Bands and density of states of S3, in its cell of 32 atoms. The gap is 1.71 eV and direct to within 0.005 eV. The valence top lies at Y with most weight on Se p, and the conduction bottom at Γ with most on Se p. Dots are calculated levels and lines join them in order of energy; only 16 bands round the valence top were kept, and any others lie in the grey areas. Rings mark the band edges.

S4, an ordered state, has 32 atoms in the cell that was calculated.
Its relaxation, from the learned potential's structure, with the volume in Å³/atom, the pressure in GPa, the largest force in eV/Å and the energy in meV/atom above the last step's:
25.342 +0.62 0.689 +2.57
24.839 +0.85 0.702 +2.90
25.282 +0.01 0.102 +0.76
25.319 -0.16 0.254 +0.63
25.267 +0.02 0.101 +0.41
25.332 +0.07 0.118 +0.38
25.306 -0.02 0.041 +0.14
25.312 -0.06 0.064 +0.19
25.285 -0.01 0.041 +0.08
25.277 -0.01 0.052 +0.08
25.269 -0.01 0.047 +0.05
25.262 -0.01 0.043 +0.04
25.253 -0.02 0.081 +0.02
25.238 -0.04 0.225 +0.01
25.240 +0.01 0.038 0.00
Relaxed:
P1; a 7.885, b 9.608, c 10.812, α 83.2, β 88.9, γ 83.2
K 0.328 0.830 0.915
K 0.824 0.167 0.853
Se 0.528 0.198 0.093
Se 0.068 0.907 0.166
Se 0.830 0.816 0.835
Se 0.112 0.419 0.769
Se 0.992 0.544 0.017
Se 0.472 0.915 0.342
Se 0.183 0.012 0.316
Se 0.578 0.956 0.139
Se 0.442 0.193 0.673
Se 0.595 0.236 0.500
Br 0.778 0.275 0.183
Br 0.972 0.702 0.280
Br 0.281 0.005 0.639
Br 0.137 0.645 0.634
Br 0.839 0.066 0.529
Br 0.208 0.175 0.963
N 0.043 0.372 0.399
N 0.456 0.619 0.155
N 0.445 0.545 0.239
N 0.182 0.346 0.411
N 0.690 0.590 0.506
N 0.565 0.446 0.835
N 0.520 0.554 0.852
N 0.670 0.651 0.586
O 0.986 0.907 0.864
O 0.652 0.914 0.868
O 0.004 0.333 0.684
O 0.834 0.686 0.992
O 0.175 0.598 0.974
O 0.939 0.471 0.871
K has 7 or 8 Br/N/O at 2.66–3.83 Å; Se has 0 to 3 Br/O at 1.62–2.50 Å (uncounted ones from 1.99); N–N contacts of 1.10 Å; Se–Se contacts of 2.23–2.37 Å.
By those neighbours, the K polyhedra share corners and edges with one another and form chains; the Se polyhedra share corners with one another and form isolated groups. All the bonds between cations and anions together form isolated groups and sheets.

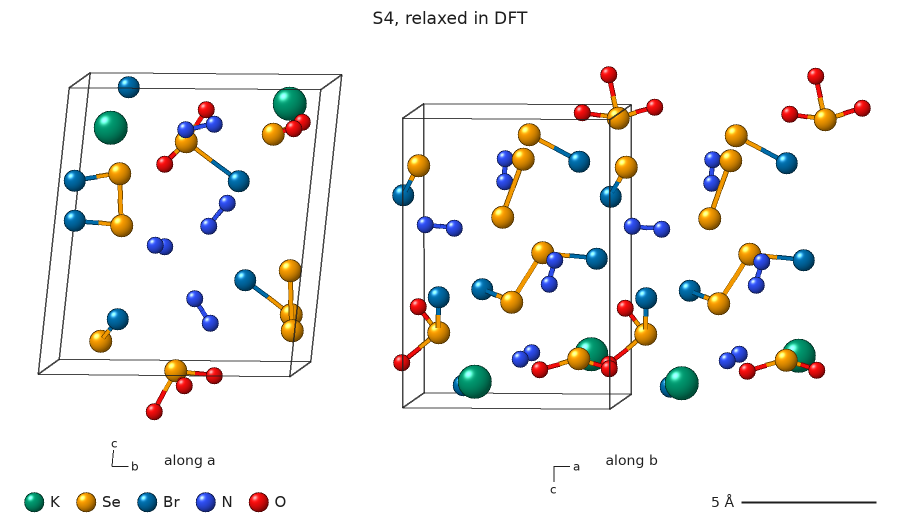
S4, relaxed in DFT, seen along a (left) and along b (right), with its conventional cell outlined. The bonds of K are left out.

Volume 25.24 Å³/atom. Energy +1.8 meV/atom above DFT's lowest, where the learned potential had +1.0 above its own lowest of these.
On the final k-mesh, 3×3×2, the largest force is 0.038 eV/Å.
The gap is 1.53 eV, and direct to within 0.005 eV.
The valence top lies at R, and is 82% Se p and 14% Br p. Its inverse masses along x, y and z are 0.38, 0.02 and 0.01 per electron mass.
The conduction bottom lies at V, and is 52% Se p, 28% Br p, 5% O p, 4% Se s and 3% Br s. Its inverse masses along x, y and z are 0.24, 0.42 and 0.45 per electron mass.
The relaxation and the bands in r²SCAN+rVV10 took 5530 s on 16 CPU cores (AMD EPYC).
In our DFT code, on that code's own k-mesh, r²SCAN without rVV10 gives a gap of 1.55 eV and the hybrid with 27.4% exact exchange 3.27 eV. That share is 1/ε∞, with ε∞ = 3.65 from r²SCAN's linear response for S2, since this one's own ε∞ wasn't calculated. Adding the shift gives 3.25 eV.
The bands nearest the valence top, in eV from it:
Γ: -1.23 -1.08 -1.01 -0.94 -0.83 -0.65 -0.46 -0.04 1.64 2.00 2.10 2.30 2.43 2.75 2.92 3.18
X: -1.14 -1.09 -1.03 -0.83 -0.67 -0.63 -0.42 0.01 1.61 1.97 2.10 2.36 2.38 2.77 2.96 3.05
Y: -1.28 -1.10 -0.97 -0.92 -0.84 -0.63 -0.42 -0.06 1.58 2.02 2.10 2.27 2.45 2.78 2.95 3.19
Z: -1.20 -1.11 -0.99 -0.94 -0.84 -0.67 -0.47 -0.04 1.58 1.97 2.14 2.29 2.53 2.77 2.83 3.20
R: -1.17 -1.10 -1.04 -0.88 -0.67 -0.59 -0.45 0.02 1.65 1.96 2.05 2.38 2.42 2.75 2.87 3.09
T: -1.23 -1.10 -0.98 -0.94 -0.86 -0.65 -0.43 -0.05 1.63 2.03 2.10 2.26 2.49 2.79 2.89 3.09
U: -1.18 -1.10 -1.08 -0.86 -0.66 -0.60 -0.46 0.02 1.63 1.92 2.04 2.39 2.52 2.76 2.88 3.02
V: -1.18 -1.15 -1.04 -0.81 -0.67 -0.61 -0.44 0.01 1.55 1.97 2.07 2.35 2.45 2.77 2.94 3.06
0.5 of the way from Γ to X: -1.19 -1.12 -0.96 -0.85 -0.81 -0.60 -0.47 -0.01 1.64 1.98 2.10 2.32 2.40 2.77 2.94 3.15
0.5 of the way from Y to Γ: -1.26 -1.10 -0.99 -0.93 -0.83 -0.64 -0.45 -0.05 1.61 2.01 2.10 2.29 2.44 2.76 2.94 3.19
0.5 of the way from Γ to Z: -1.21 -1.10 -1.00 -0.94 -0.84 -0.66 -0.47 -0.04 1.61 1.98 2.12 2.30 2.49 2.75 2.88 3.18
0.5 of the way from R to Γ: -1.21 -1.11 -0.97 -0.87 -0.79 -0.60 -0.47 -0.01 1.65 1.96 2.10 2.30 2.44 2.77 2.92 3.12
0.5 of the way from Γ to T: -1.25 -1.10 -0.97 -0.94 -0.85 -0.65 -0.45 -0.04 1.64 2.01 2.10 2.28 2.46 2.76 2.88 3.17
0.5 of the way from U to Γ: -1.19 -1.10 -0.99 -0.85 -0.81 -0.61 -0.47 -0.01 1.64 1.94 2.10 2.31 2.48 2.77 2.91 3.11
0.5 of the way from Γ to V: -1.22 -1.15 -0.97 -0.85 -0.79 -0.59 -0.48 -0.01 1.60 1.99 2.09 2.32 2.43 2.78 2.96 3.14
The density of states per eV and atom, smeared by 0.1 eV, against the energy in eV from the valence top. An orbital's share counts only what lies in the atoms' spheres. Energies with no states are left out. Columns: total, N p, O p, Se p, Br p.
-7.8: 0.03 0.00 0.01 0.01 0.00
-7.6: 0.25 0.00 0.10 0.07 0.00
-7.4: 0.04 0.00 0.02 0.01 0.00
-7.2: 0.04 0.01 0.01 0.01 0.00
-7.0: 0.40 0.17 0.07 0.04 0.00
-6.8: 0.43 0.22 0.05 0.03 0.00
-6.6: 0.07 0.03 0.01 0.01 0.00
-6.4: 0.35 0.14 0.06 0.04 0.01
-6.2: 1.20 0.75 0.05 0.04 0.01
-6.0: 0.82 0.46 0.07 0.04 0.01
-5.8: 0.44 0.14 0.09 0.06 0.01
-5.6: 0.45 0.06 0.08 0.11 0.05
-5.4: 0.39 0.06 0.05 0.10 0.04
-5.2: 0.61 0.15 0.10 0.13 0.03
-5.0: 0.63 0.22 0.07 0.11 0.02
-4.8: 0.56 0.14 0.09 0.10 0.04
-4.6: 0.59 0.06 0.09 0.14 0.08
-4.4: 0.49 0.04 0.09 0.12 0.06
-4.2: 0.46 0.02 0.05 0.15 0.06
-4.0: 0.49 0.01 0.04 0.18 0.05
-3.8: 0.37 0.01 0.02 0.14 0.03
-3.6: 0.27 0.00 0.04 0.09 0.02
-3.4: 0.31 0.00 0.15 0.04 0.01
-3.2: 0.33 0.00 0.15 0.03 0.04
-3.0: 0.36 0.00 0.07 0.04 0.10
-2.8: 0.50 0.00 0.14 0.05 0.12
-2.6: 0.61 0.00 0.18 0.05 0.14
-2.4: 0.68 0.00 0.22 0.05 0.16
-2.2: 0.68 0.00 0.16 0.05 0.21
-2.0: 0.82 0.00 0.20 0.04 0.26
-1.8: 0.96 0.00 0.21 0.06 0.33
-1.6: 0.82 0.00 0.19 0.07 0.25
-1.4: 0.75 0.00 0.15 0.07 0.25
-1.2: 0.54 0.00 0.09 0.10 0.14
-1.0: 0.57 0.00 0.06 0.15 0.14
-0.8: 0.47 0.00 0.03 0.14 0.11
-0.6: 0.41 0.00 0.01 0.15 0.09
-0.4: 0.24 0.00 0.00 0.09 0.05
-0.2: 0.06 0.00 0.00 0.03 0.01
0.0: 0.24 0.00 0.00 0.12 0.02
0.2: 0.03 0.00 0.00 0.01 0.00
1.4: 0.03 0.00 0.00 0.01 0.01
1.6: 0.24 0.00 0.01 0.08 0.04
1.8: 0.11 0.00 0.00 0.03 0.02
2.0: 0.41 0.00 0.01 0.13 0.09
2.2: 0.29 0.00 0.01 0.10 0.06
2.4: 0.38 0.01 0.02 0.13 0.08
2.6: 0.16 0.00 0.01 0.06 0.02
2.8: 0.37 0.01 0.02 0.15 0.01
3.0: 0.39 0.02 0.03 0.15 0.02
3.2: 0.61 0.06 0.05 0.21 0.02
3.4: 0.68 0.20 0.04 0.14 0.01
3.6: 0.37 0.08 0.02 0.10 0.01
3.8: 0.38 0.11 0.02 0.08 0.01
4.0: 0.78 0.29 0.04 0.10 0.01
4.2: 0.77 0.37 0.01 0.07 0.01
4.4: 0.54 0.27 0.01 0.05 0.01
4.6: 0.18 0.04 0.02 0.03 0.00
4.8: 0.19 0.01 0.04 0.04 0.00
5.0: 0.01 0.00 0.00 0.00 0.00
5.4: 0.06 0.00 0.01 0.01 0.00
5.6: 0.45 0.01 0.08 0.07 0.01
5.8: 0.32 0.01 0.07 0.05 0.01
6.0: 0.13 0.00 0.03 0.02 0.00
6.2: 0.07 0.00 0.01 0.01 0.00
6.4: 0.24 0.00 0.03 0.02 0.00
6.6: 0.24 0.00 0.03 0.02 0.00
6.8: 0.21 0.00 0.01 0.01 0.00
7.0: 0.27 0.01 0.01 0.01 0.01
7.2: 0.35 0.01 0.01 0.02 0.01
7.4: 0.41 0.01 0.01 0.02 0.01
7.6: 0.49 0.01 0.01 0.02 0.01
7.8: 0.58 0.01 0.01 0.02 0.01

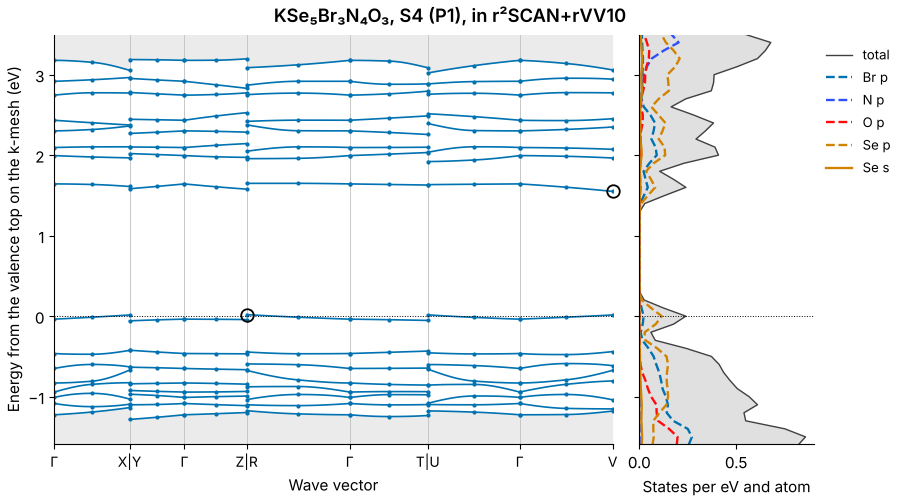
Bands and density of states of S4, in its cell of 32 atoms. The gap is 1.53 eV and direct to within 0.005 eV. The valence top lies at R with most weight on Se p, and the conduction bottom at V with most on Se p. Dots are calculated levels and lines join them in order of energy; only 16 bands round the valence top were kept, and any others lie in the grey areas. Rings mark the band edges.

S44, an ordered state, has 32 atoms in the cell that was calculated.
Its relaxation, from the learned potential's structure, with the volume in Å³/atom, the pressure in GPa, the largest force in eV/Å and the energy in meV/atom above the last step's:
25.937 +0.60 0.636 +2.42
25.422 +0.80 0.650 +2.61
25.700 +0.18 0.172 +0.38
25.657 -0.08 0.144 +0.46
25.664 -0.03 0.043 +0.05
25.653 -0.04 0.060 +0.08
25.641 -0.01 0.026 0.00
Relaxed:
P1; a 6.642, b 10.200, c 13.234, α 74.5, β 82.5, γ 71.9
K 0.111 0.198 0.646
K 0.430 0.805 0.635
Se 0.081 0.360 0.869
Se 0.347 0.514 0.543
Se 0.897 0.416 0.020
Se 0.546 0.458 0.989
Se 0.628 0.936 0.812
Se 0.577 0.832 0.999
Se 0.905 0.948 0.520
Se 0.287 0.008 0.045
Se 0.997 0.934 0.036
Se 0.942 0.599 0.758
Br 0.602 0.180 0.488
Br 0.453 0.267 0.112
Br 0.729 0.501 0.588
Br 0.684 0.157 0.825
Br 0.027 0.742 0.186
Br 0.127 0.716 0.842
N 0.911 0.080 0.262
N 0.101 0.340 0.411
N 0.098 0.403 0.329
N 0.023 0.140 0.259
N 0.549 0.564 0.295
N 0.520 0.886 0.397
N 0.507 0.914 0.311
N 0.644 0.514 0.233
O 0.260 0.416 0.649
O 0.388 0.989 0.769
O 0.229 0.681 0.544
O 0.794 0.858 0.622
O 0.081 0.000 0.564
O 0.702 0.654 0.812
K has 7 or 8 Br/N/O at 2.61–3.62 Å; Se has 0 to 2 Br/O at 1.64–2.47 Å (uncounted ones from 2.56); N–N contacts of 1.10 Å; Se–Se contacts of 2.30–2.45 Å.
By those neighbours, the K polyhedra share corners and edges with one another and form chains; no two Se share an anion. All the bonds between cations and anions together form isolated groups and sheets.

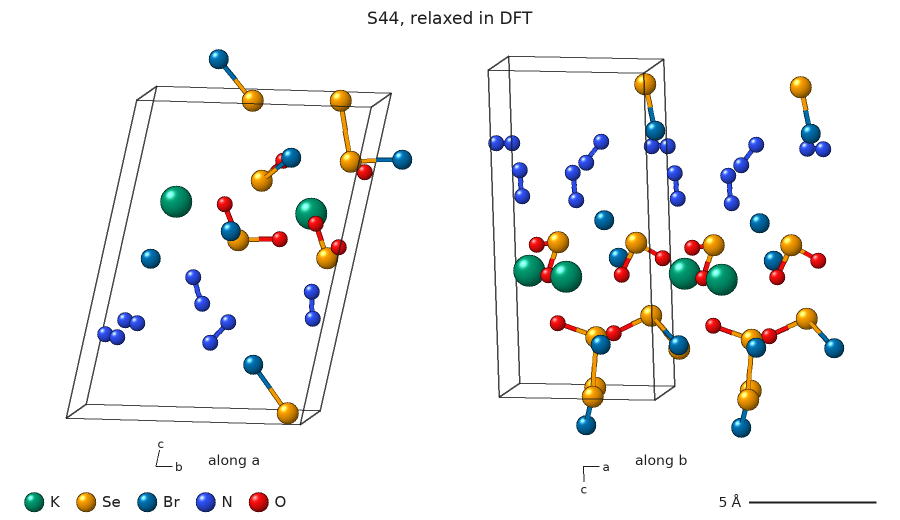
S44, relaxed in DFT, seen along a (left) and along b (right), with its conventional cell outlined. The bonds of K are left out.

Volume 25.64 Å³/atom. Energy +2.8 meV/atom above DFT's lowest, where the learned potential had +5.7 above its own lowest of these.
On the final k-mesh, 4×3×2, the largest force is 0.075 eV/Å.
The gap is 1.40 eV, and the smallest direct one 1.41 eV.
The valence top lies at U, and is 74% Se p and 22% Br p. Its inverse masses along x, y and z are 0.54, 0.26 and 0.03 per electron mass.
The conduction bottom lies at Y, and is 51% Se p, 26% Br p and 14% O p. Its inverse masses along x, y and z are 0.64, 0.40 and 0.03 per electron mass.
The relaxation and the bands in r²SCAN+rVV10 took 2286 s on 16 CPU cores (Intel(R) Xeon(R) Processor).
In our DFT code, on that code's own k-mesh, r²SCAN without rVV10 gives a gap of 1.42 eV and the hybrid with 27.4% exact exchange 3.13 eV. That share is 1/ε∞, with ε∞ = 3.65 from r²SCAN's linear response for S2, since this one's own ε∞ wasn't calculated. Adding the shift gives 3.10 eV.
The bands nearest the valence top, in eV from it:
Γ: -1.33 -1.26 -1.10 -0.79 -0.76 -0.56 -0.33 0.00 1.41 1.97 2.15 2.24 2.39 2.57 2.63 2.88
X: -1.34 -1.20 -1.11 -1.08 -0.83 -0.59 -0.28 -0.06 1.61 1.96 2.20 2.23 2.37 2.45 2.58 2.96
Y: -1.33 -1.25 -1.11 -0.79 -0.76 -0.56 -0.32 0.00 1.41 1.97 2.16 2.24 2.38 2.57 2.62 2.89
Z: -1.32 -1.16 -1.06 -0.83 -0.70 -0.37 -0.34 -0.17 1.47 1.95 2.22 2.27 2.41 2.54 2.69 2.90
R: -1.32 -1.27 -1.18 -1.11 -0.84 -0.61 -0.32 0.01 1.67 1.94 2.13 2.21 2.34 2.46 2.65 2.79
T: -1.31 -1.16 -1.05 -0.83 -0.71 -0.36 -0.34 -0.17 1.47 1.96 2.20 2.29 2.42 2.52 2.69 2.91
U: -1.33 -1.26 -1.18 -1.11 -0.85 -0.61 -0.32 0.01 1.67 1.95 2.13 2.21 2.33 2.46 2.63 2.79
V: -1.34 -1.20 -1.11 -1.09 -0.83 -0.60 -0.28 -0.05 1.61 1.97 2.17 2.24 2.37 2.45 2.59 2.94
0.2 of the way from Γ to X: -1.35 -1.25 -1.12 -0.81 -0.73 -0.60 -0.30 -0.03 1.43 1.96 2.15 2.25 2.38 2.55 2.63 2.88
0.4 of the way from Γ to X: -1.35 -1.22 -1.15 -0.89 -0.70 -0.66 -0.27 -0.07 1.47 1.96 2.15 2.28 2.37 2.52 2.63 2.88
0.6 of the way from Γ to X: -1.35 -1.19 -1.16 -1.00 -0.75 -0.64 -0.26 -0.08 1.53 1.96 2.17 2.27 2.37 2.47 2.62 2.90
0.8 of the way from Γ to X: -1.34 -1.19 -1.13 -1.07 -0.80 -0.61 -0.27 -0.07 1.59 1.96 2.19 2.24 2.37 2.45 2.59 2.94
0.2 of the way from Y to Γ: -1.33 -1.25 -1.11 -0.79 -0.76 -0.56 -0.32 0.00 1.41 1.97 2.16 2.24 2.38 2.57 2.62 2.89
0.4 of the way from Y to Γ: -1.33 -1.25 -1.11 -0.79 -0.76 -0.56 -0.32 0.00 1.41 1.97 2.16 2.24 2.39 2.57 2.62 2.89
0.6 of the way from Y to Γ: -1.33 -1.25 -1.10 -0.79 -0.76 -0.56 -0.32 0.00 1.41 1.97 2.15 2.24 2.39 2.57 2.62 2.89
0.8 of the way from Y to Γ: -1.33 -1.26 -1.10 -0.79 -0.76 -0.56 -0.33 0.00 1.41 1.97 2.15 2.24 2.39 2.57 2.63 2.88
0.2 of the way from Γ to Z: -1.34 -1.24 -1.10 -0.79 -0.75 -0.54 -0.33 -0.01 1.42 1.97 2.16 2.24 2.39 2.58 2.62 2.88
0.4 of the way from Γ to Z: -1.34 -1.21 -1.09 -0.81 -0.74 -0.51 -0.33 -0.04 1.43 1.97 2.18 2.24 2.39 2.59 2.63 2.87
0.6 of the way from Γ to Z: -1.33 -1.18 -1.08 -0.82 -0.72 -0.45 -0.34 -0.09 1.45 1.96 2.20 2.24 2.40 2.57 2.66 2.88
0.8 of the way from Γ to Z: -1.32 -1.16 -1.07 -0.83 -0.71 -0.40 -0.34 -0.14 1.47 1.96 2.22 2.26 2.40 2.55 2.68 2.89
0.2 of the way from R to Γ: -1.33 -1.27 -1.18 -1.08 -0.82 -0.61 -0.33 -0.01 1.64 1.94 2.15 2.20 2.35 2.47 2.63 2.81
0.4 of the way from R to Γ: -1.35 -1.26 -1.17 -1.00 -0.78 -0.60 -0.33 -0.07 1.58 1.95 2.18 2.21 2.36 2.50 2.61 2.84
0.6 of the way from R to Γ: -1.34 -1.26 -1.15 -0.89 -0.74 -0.61 -0.30 -0.09 1.50 1.96 2.16 2.25 2.37 2.55 2.58 2.87
0.8 of the way from R to Γ: -1.34 -1.26 -1.12 -0.82 -0.74 -0.59 -0.31 -0.04 1.44 1.97 2.15 2.25 2.39 2.56 2.61 2.88
0.2 of the way from Γ to T: -1.33 -1.24 -1.10 -0.79 -0.75 -0.54 -0.33 -0.01 1.42 1.97 2.16 2.23 2.39 2.58 2.62 2.88
0.4 of the way from Γ to T: -1.33 -1.21 -1.09 -0.81 -0.74 -0.51 -0.33 -0.05 1.43 1.97 2.18 2.23 2.40 2.58 2.63 2.87
0.6 of the way from Γ to T: -1.32 -1.18 -1.07 -0.82 -0.72 -0.45 -0.33 -0.09 1.45 1.97 2.20 2.25 2.41 2.57 2.66 2.88
0.8 of the way from Γ to T: -1.32 -1.17 -1.06 -0.83 -0.71 -0.40 -0.33 -0.15 1.47 1.96 2.20 2.27 2.41 2.54 2.68 2.89
0.2 of the way from U to Γ: -1.34 -1.25 -1.18 -1.08 -0.83 -0.61 -0.33 -0.01 1.64 1.95 2.15 2.21 2.33 2.47 2.62 2.81
0.4 of the way from U to Γ: -1.35 -1.25 -1.17 -1.01 -0.79 -0.60 -0.33 -0.06 1.58 1.96 2.19 2.21 2.34 2.50 2.60 2.84
0.6 of the way from U to Γ: -1.35 -1.25 -1.15 -0.90 -0.74 -0.61 -0.30 -0.09 1.50 1.96 2.17 2.25 2.36 2.55 2.58 2.87
0.8 of the way from U to Γ: -1.34 -1.26 -1.12 -0.82 -0.74 -0.59 -0.31 -0.04 1.44 1.97 2.15 2.25 2.38 2.56 2.61 2.88
0.2 of the way from Γ to V: -1.35 -1.25 -1.12 -0.81 -0.73 -0.60 -0.30 -0.03 1.43 1.96 2.15 2.26 2.38 2.56 2.62 2.88
0.4 of the way from Γ to V: -1.35 -1.23 -1.15 -0.89 -0.71 -0.66 -0.27 -0.07 1.47 1.96 2.15 2.28 2.37 2.52 2.62 2.88
0.6 of the way from Γ to V: -1.35 -1.19 -1.15 -1.00 -0.75 -0.64 -0.26 -0.08 1.53 1.96 2.17 2.27 2.37 2.48 2.61 2.90
0.8 of the way from Γ to V: -1.35 -1.19 -1.13 -1.07 -0.80 -0.61 -0.28 -0.07 1.59 1.96 2.17 2.25 2.37 2.45 2.60 2.93
The density of states per eV and atom, smeared by 0.1 eV, against the energy in eV from the valence top. An orbital's share counts only what lies in the atoms' spheres. Energies with no states are left out. Columns: total, N p, O p, K d, Se p, Se d, Br p.
-6.6: 0.27 0.18 0.00 0.00 0.00 0.00 0.00
-6.4: 1.03 0.65 0.04 0.00 0.04 0.00 0.01
-6.2: 1.34 0.70 0.11 0.00 0.11 0.00 0.02
-6.0: 0.68 0.23 0.12 0.00 0.11 0.00 0.02
-5.8: 0.49 0.02 0.14 0.00 0.13 0.00 0.03
-5.6: 0.57 0.06 0.14 0.00 0.14 0.00 0.03
-5.4: 0.75 0.14 0.16 0.00 0.15 0.00 0.04
-5.2: 0.76 0.20 0.13 0.00 0.14 0.00 0.03
-5.0: 0.83 0.28 0.13 0.00 0.12 0.00 0.02
-4.8: 0.66 0.17 0.09 0.00 0.14 0.00 0.04
-4.6: 0.50 0.03 0.08 0.00 0.15 0.00 0.04
-4.4: 0.22 0.01 0.03 0.00 0.08 0.00 0.02
-4.2: 0.29 0.01 0.01 0.00 0.10 0.00 0.05
-4.0: 0.31 0.01 0.02 0.00 0.11 0.00 0.05
-3.8: 0.17 0.00 0.01 0.00 0.07 0.00 0.01
-3.6: 0.25 0.00 0.01 0.00 0.10 0.00 0.02
-3.4: 0.18 0.00 0.01 0.00 0.07 0.00 0.02
-3.2: 0.04 0.00 0.00 0.00 0.01 0.00 0.00
-3.0: 0.15 0.00 0.05 0.00 0.01 0.00 0.03
-2.8: 0.51 0.00 0.17 0.00 0.04 0.01 0.10
-2.6: 0.90 0.00 0.29 0.00 0.07 0.02 0.19
-2.4: 1.02 0.00 0.31 0.00 0.08 0.02 0.24
-2.2: 0.92 0.00 0.22 0.00 0.06 0.01 0.29
-2.0: 0.94 0.00 0.28 0.00 0.05 0.01 0.27
-1.8: 0.97 0.00 0.21 0.00 0.07 0.01 0.33
-1.6: 0.83 0.00 0.13 0.00 0.08 0.01 0.31
-1.4: 0.83 0.00 0.14 0.00 0.06 0.01 0.32
-1.2: 0.63 0.00 0.12 0.00 0.11 0.01 0.17
-1.0: 0.34 0.00 0.04 0.00 0.10 0.00 0.06
-0.8: 0.34 0.00 0.03 0.00 0.13 0.00 0.04
-0.6: 0.30 0.00 0.02 0.00 0.13 0.00 0.04
-0.4: 0.23 0.00 0.01 0.00 0.10 0.00 0.03
-0.2: 0.24 0.00 0.00 0.00 0.10 0.00 0.04
0.0: 0.20 0.00 0.00 0.00 0.09 0.00 0.03
0.2: 0.01 0.00 0.00 0.00 0.01 0.00 0.00
1.4: 0.12 0.00 0.01 0.00 0.04 0.00 0.02
1.6: 0.17 0.00 0.02 0.00 0.06 0.00 0.03
1.8: 0.10 0.00 0.01 0.00 0.04 0.00 0.02
2.0: 0.29 0.00 0.03 0.00 0.10 0.00 0.05
2.2: 0.53 0.00 0.04 0.00 0.19 0.01 0.09
2.4: 0.51 0.00 0.04 0.00 0.19 0.01 0.08
2.6: 0.40 0.00 0.04 0.00 0.16 0.01 0.04
2.8: 0.28 0.00 0.02 0.00 0.12 0.01 0.02
3.0: 0.41 0.01 0.02 0.00 0.18 0.01 0.02
3.2: 0.28 0.01 0.02 0.00 0.13 0.01 0.01
3.4: 0.16 0.01 0.00 0.00 0.07 0.01 0.00
3.6: 0.52 0.12 0.00 0.00 0.15 0.01 0.01
3.8: 0.84 0.37 0.01 0.00 0.10 0.01 0.01
4.0: 0.80 0.43 0.00 0.00 0.03 0.00 0.01
4.2: 0.70 0.40 0.00 0.00 0.02 0.00 0.01
4.4: 0.22 0.09 0.01 0.00 0.02 0.01 0.00
4.6: 0.23 0.00 0.03 0.00 0.05 0.02 0.01
4.8: 0.04 0.00 0.01 0.00 0.01 0.00 0.00
5.0: 0.23 0.00 0.04 0.00 0.05 0.02 0.01
5.2: 0.08 0.00 0.01 0.00 0.01 0.01 0.00
5.4: 0.25 0.01 0.04 0.00 0.04 0.02 0.01
5.6: 0.42 0.02 0.07 0.00 0.07 0.04 0.01
5.8: 0.24 0.01 0.04 0.00 0.04 0.02 0.01
6.0: 0.22 0.01 0.04 0.00 0.03 0.02 0.00
6.2: 0.12 0.00 0.02 0.00 0.01 0.01 0.00
6.4: 0.10 0.00 0.00 0.00 0.00 0.00 0.00
6.6: 0.12 0.00 0.01 0.00 0.01 0.00 0.00
6.8: 0.19 0.00 0.01 0.00 0.01 0.01 0.00
7.0: 0.25 0.00 0.01 0.01 0.01 0.01 0.01
7.2: 0.38 0.01 0.01 0.01 0.02 0.02 0.01
7.4: 0.47 0.01 0.01 0.02 0.02 0.02 0.01
7.6: 0.44 0.01 0.01 0.02 0.02 0.02 0.01
7.8: 0.51 0.01 0.01 0.03 0.02 0.03 0.01
8.0: 0.59 0.01 0.01 0.03 0.02 0.03 0.02
8.2: 0.49 0.01 0.01 0.03 0.02 0.03 0.01
8.4: 0.64 0.01 0.01 0.03 0.02 0.04 0.02
8.6: 0.67 0.01 0.01 0.05 0.02 0.04 0.02
8.8: 0.78 0.01 0.02 0.06 0.02 0.05 0.02
9.0: 0.75 0.01 0.01 0.07 0.03 0.05 0.02
9.2: 0.80 0.01 0.02 0.08 0.03 0.05 0.02
9.4: 0.77 0.01 0.01 0.08 0.03 0.05 0.02
9.6: 0.66 0.01 0.01 0.07 0.03 0.04 0.02
9.8: 0.68 0.01 0.01 0.07 0.03 0.04 0.02
10.0: 0.72 0.01 0.01 0.08 0.03 0.04 0.02
10.2: 0.74 0.01 0.01 0.09 0.03 0.04 0.02
10.4: 0.73 0.01 0.02 0.10 0.03 0.05 0.02
10.6: 0.78 0.01 0.02 0.11 0.03 0.05 0.02

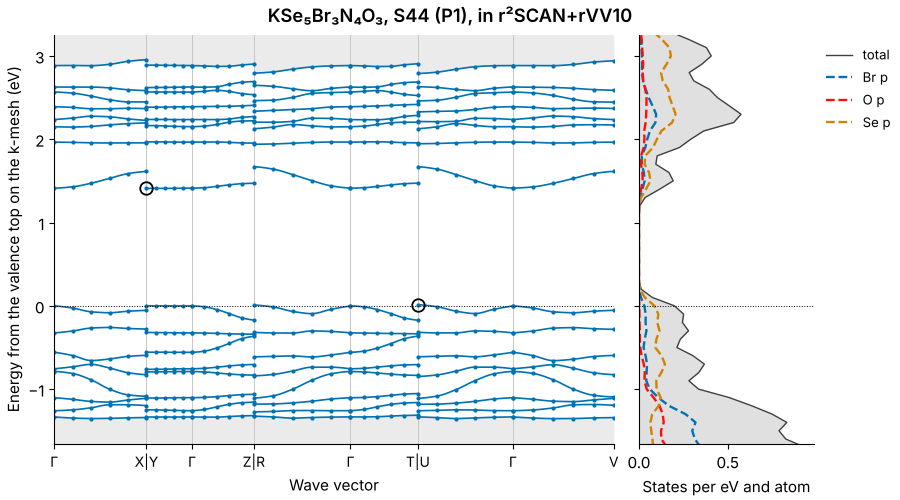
Bands and density of states of S44, in its cell of 32 atoms. The gap is 1.40 eV and indirect. The valence top lies at U with most weight on Se p, and the conduction bottom at Y with most on Se p. Dots are calculated levels and lines join them in order of energy; only 16 bands round the valence top were kept, and any others lie in the grey areas. Rings mark the band edges.

S46, an ordered state, has 64 atoms in the cell that was calculated.
Relaxed:
P1; a 11.325, b 11.738, c 13.251, α 78.5, β 78.5, γ 77.1
K 0.245 0.945 0.568
K 0.670 0.872 0.493
K 0.745 0.942 0.069
K 0.170 0.869 0.994
Se 0.840 0.090 0.365
Se 0.382 0.348 0.432
Se 0.997 0.864 0.811
Se 0.163 0.759 0.269
Se 0.230 0.006 0.259
Se 0.244 0.369 0.708
Se 0.930 0.350 0.089
Se 0.200 0.179 0.758
Se 0.878 0.680 0.315
Se 0.836 0.516 0.421
Se 0.341 0.086 0.866
Se 0.881 0.348 0.930
Se 0.496 0.864 0.312
Se 0.664 0.759 0.767
Se 0.730 0.006 0.760
Se 0.743 0.373 0.205
Se 0.430 0.347 0.592
Se 0.699 0.183 0.256
Se 0.376 0.681 0.812
Se 0.341 0.515 0.918
Br 0.750 0.186 0.515
Br 0.407 0.143 0.425
Br 0.335 0.662 0.646
Br 0.308 0.638 0.394
Br 0.622 0.561 0.477
Br 0.967 0.944 0.200
Br 0.252 0.185 0.016
Br 0.907 0.143 0.926
Br 0.843 0.661 0.147
Br 0.808 0.638 0.893
Br 0.128 0.555 0.981
Br 0.468 0.943 0.700
N 0.162 0.311 0.255
N 0.080 0.179 0.539
N 0.036 0.272 0.521
N 0.118 0.395 0.282
N 0.917 0.467 0.677
N 0.955 0.812 0.511
N 0.025 0.829 0.550
N 0.960 0.545 0.646
N 0.670 0.320 0.746
N 0.582 0.177 0.036
N 0.540 0.270 0.015
N 0.622 0.400 0.779
N 0.408 0.455 0.180
N 0.456 0.805 0.013
N 0.527 0.820 0.052
N 0.450 0.533 0.150
O 0.956 0.878 0.936
O 0.124 0.917 0.771
O 0.689 0.685 0.672
O 0.885 0.004 0.747
O 0.179 0.963 0.382
O 0.760 0.864 0.706
O 0.455 0.879 0.435
O 0.624 0.916 0.271
O 0.187 0.685 0.174
O 0.386 0.004 0.246
O 0.678 0.961 0.882
O 0.260 0.864 0.207
K has 6 or 8 Br/N/O at 2.66–3.35 Å; Se has 0 to 3 Br/O at 1.62–2.42 Å (uncounted ones from 2.00); N–N contacts of 1.10 Å; Se–Se contacts of 2.23–2.35 Å.
By those neighbours, the K polyhedra share corners and edges with one another and form chains; the Se polyhedra share corners with one another and form isolated groups. All the bonds between cations and anions together form isolated groups and sheets.
Volume 25.94 Å³/atom. Energy +7.0 meV/atom above DFT's lowest, where the learned potential had +5.7 above its own lowest of these.
On the final k-mesh, 2×2×2, the largest force is 0.043 eV/Å.
The gap is 1.59 eV, and the smallest direct one 1.60 eV.
The valence top lies at k = (0.000, 0.000, 0.000) in the calculated cell's axes, and is 72% Se p and 24% Br p. Its inverse masses along x, y and z are 0.10, 0.05 and 0.19 per electron mass.
The conduction bottom lies at k = (0.500, 0.500, 0.500) in the calculated cell's axes, and is 52% Se p, 29% Br p, 6% O p, 4% Se s and 3% Br s. Its inverse masses along x, y and z are 0.36, 0.16 and 0.32 per electron mass.
The relaxation and the bands in r²SCAN+rVV10 took 10088 s on 16 CPU cores (Intel(R) Xeon(R) Processor @ 2.80GHz).
In our DFT code, on that code's own k-mesh, r²SCAN without rVV10 gives a gap of 1.60 eV and the hybrid with 27.4% exact exchange 3.33 eV. That share is 1/ε∞, with ε∞ = 3.65 from r²SCAN's linear response for S2, since this one's own ε∞ wasn't calculated. Adding the shift gives 3.32 eV.

S5, an ordered state, has 32 atoms in the cell that was calculated.
Its relaxation, from the learned potential's structure, with the volume in Å³/atom, the pressure in GPa, the largest force in eV/Å and the energy in meV/atom above the last step's:
25.136 +0.65 0.774 +2.38
24.637 +0.87 0.783 +2.66
25.071 +0.02 0.075 +0.19
25.073 -0.05 0.094 +0.12
25.058 -0.02 0.039 0.00
Relaxed:
P1; a 7.141, b 11.049, c 11.393, α 70.7, β 76.4, γ 73.1
K 0.435 0.174 0.101
K 0.019 0.847 0.186
Se 0.818 0.802 0.938
Se 0.157 0.116 0.905
Se 0.880 0.152 0.242
Se 0.757 0.558 0.284
Se 0.887 0.428 0.038
Se 0.598 0.062 0.670
Se 0.314 0.983 0.777
Se 0.775 0.023 0.835
Se 0.386 0.002 0.427
Se 0.553 0.793 0.443
Br 0.072 0.696 0.798
Br 0.992 0.314 0.770
Br 0.052 0.983 0.511
Br 0.850 0.353 0.450
Br 0.629 0.705 0.654
Br 0.512 0.839 0.162
N 0.146 0.594 0.523
N 0.462 0.354 0.837
N 0.446 0.415 0.740
N 0.119 0.673 0.436
N 0.360 0.403 0.337
N 0.314 0.663 0.041
N 0.418 0.585 0.003
N 0.367 0.331 0.288
O 0.099 0.079 0.182
O 0.728 0.061 0.249
O 0.963 0.605 0.232
O 0.793 0.289 0.085
O 0.104 0.377 0.081
O 0.719 0.496 0.169
K has 7 Br/N/O at 2.67–3.72 Å; Se has 0 to 3 Br/O at 1.62–2.46 Å (uncounted ones from 2.02); N–N contacts of 1.10 Å; Se–Se contacts of 2.24–2.36 Å.
By those neighbours, the K polyhedra share corners and edges with one another and form chains; the Se polyhedra share corners with one another and form isolated groups. All the bonds between cations and anions together form isolated groups and sheets.

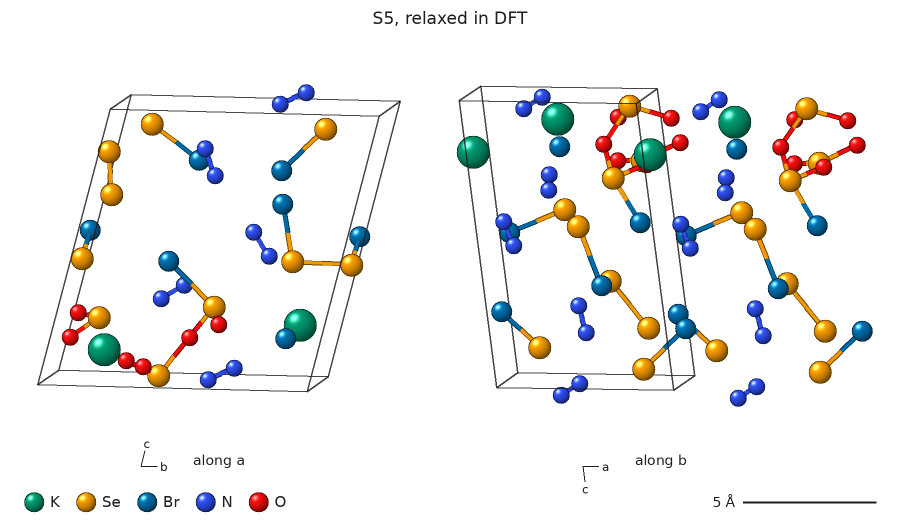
S5, relaxed in DFT, seen along a (left) and along b (right), with its conventional cell outlined. The bonds of K are left out.

Volume 25.06 Å³/atom. Energy +0.8 meV/atom above DFT's lowest, where the learned potential had +1.3 above its own lowest of these.
On the final k-mesh, 4×3×2, the largest force is 0.046 eV/Å.
The gap is 1.73 eV, and direct to within 0.005 eV.
The valence top lies at Γ, and is 72% Se p and 25% Br p. Its inverse masses along x, y and z are 0.93, 0.03 and 0.40 per electron mass.
The conduction bottom lies at Γ, and is 53% Se p, 32% Br p, 4% Se s, 3% Br s and 3% Se d. Its inverse masses along x, y and z are 0.25, 0.50 and 0.50 per electron mass.
The relaxation and the bands in r²SCAN+rVV10 took 2743 s on 16 CPU cores (AMD EPYC).
In our DFT code, on that code's own k-mesh, r²SCAN without rVV10 gives a gap of 1.75 eV and the hybrid with 27.4% exact exchange 3.52 eV. That share is 1/ε∞, with ε∞ = 3.65 from r²SCAN's linear response for S2, since this one's own ε∞ wasn't calculated. Adding the shift gives 3.50 eV.
The bands nearest the valence top, in eV from it:
Γ: -1.30 -1.17 -1.04 -0.80 -0.66 -0.61 -0.55 0.00 1.73 1.96 2.16 2.24 2.45 2.64 2.66 2.77
X: -1.27 -1.19 -1.05 -0.88 -0.69 -0.56 -0.50 -0.29 1.86 1.92 2.04 2.34 2.46 2.55 2.71 3.02
Y: -1.35 -1.16 -1.01 -0.83 -0.76 -0.55 -0.43 -0.06 1.80 1.92 2.05 2.21 2.51 2.61 2.75 2.82
Z: -1.21 -1.14 -1.12 -0.85 -0.67 -0.62 -0.55 0.00 1.82 1.93 2.11 2.36 2.45 2.59 2.72 2.79
R: -1.30 -1.24 -1.06 -0.92 -0.74 -0.54 -0.41 -0.30 1.84 1.89 2.09 2.24 2.49 2.62 2.68 2.94
T: -1.36 -1.12 -1.06 -0.87 -0.73 -0.54 -0.44 -0.05 1.79 2.01 2.02 2.32 2.44 2.63 2.69 2.84
U: -1.26 -1.19 -1.05 -0.85 -0.69 -0.54 -0.51 -0.30 1.77 1.90 2.14 2.29 2.44 2.61 2.73 2.88
V: -1.29 -1.20 -1.13 -0.95 -0.74 -0.52 -0.42 -0.30 1.78 1.94 2.08 2.28 2.44 2.67 2.75 3.00
0.5 of the way from Γ to X: -1.27 -1.23 -1.05 -0.79 -0.69 -0.59 -0.53 -0.14 1.78 1.92 2.13 2.29 2.46 2.60 2.74 2.94
0.5 of the way from Y to Γ: -1.30 -1.14 -1.06 -0.80 -0.72 -0.59 -0.47 -0.03 1.76 1.94 2.11 2.23 2.47 2.63 2.71 2.79
0.5 of the way from Γ to Z: -1.26 -1.16 -1.07 -0.82 -0.66 -0.62 -0.55 0.00 1.77 1.95 2.14 2.30 2.45 2.61 2.68 2.79
0.5 of the way from R to Γ: -1.33 -1.20 -1.06 -0.82 -0.72 -0.60 -0.47 -0.14 1.78 1.93 2.13 2.24 2.47 2.62 2.69 2.93
0.5 of the way from Γ to T: -1.30 -1.12 -1.07 -0.83 -0.70 -0.58 -0.48 -0.02 1.77 1.95 2.11 2.27 2.47 2.61 2.70 2.79
0.5 of the way from U to Γ: -1.25 -1.22 -1.05 -0.77 -0.70 -0.60 -0.54 -0.14 1.75 1.93 2.16 2.25 2.46 2.63 2.75 2.88
0.5 of the way from Γ to V: -1.29 -1.22 -1.09 -0.84 -0.72 -0.60 -0.46 -0.14 1.82 1.90 2.11 2.29 2.43 2.63 2.72 2.96
The density of states per eV and atom, smeared by 0.1 eV, against the energy in eV from the valence top. An orbital's share counts only what lies in the atoms' spheres. Energies with no states are left out. Columns: total, N p, O p, Se p, Br p.
-7.8: 0.05 0.00 0.02 0.01 0.00
-7.6: 0.24 0.00 0.10 0.06 0.00
-7.4: 0.02 0.00 0.01 0.01 0.00
-7.2: 0.03 0.00 0.01 0.01 0.00
-7.0: 0.25 0.01 0.10 0.06 0.00
-6.8: 0.06 0.01 0.02 0.01 0.00
-6.6: 0.47 0.24 0.05 0.03 0.00
-6.4: 0.83 0.48 0.06 0.04 0.01
-6.2: 1.25 0.83 0.04 0.02 0.01
-6.0: 0.37 0.16 0.05 0.04 0.01
-5.8: 0.43 0.05 0.12 0.09 0.02
-5.6: 0.39 0.05 0.08 0.10 0.02
-5.4: 0.70 0.15 0.10 0.16 0.04
-5.2: 0.73 0.29 0.06 0.10 0.04
-5.0: 0.64 0.25 0.07 0.09 0.03
-4.8: 0.64 0.10 0.10 0.15 0.06
-4.6: 0.47 0.03 0.10 0.12 0.05
-4.4: 0.38 0.01 0.06 0.12 0.05
-4.2: 0.46 0.01 0.03 0.16 0.06
-4.0: 0.43 0.01 0.03 0.15 0.05
-3.8: 0.37 0.00 0.03 0.14 0.04
-3.6: 0.37 0.00 0.12 0.08 0.02
-3.4: 0.10 0.00 0.05 0.01 0.01
-3.2: 0.23 0.00 0.13 0.01 0.02
-3.0: 0.37 0.00 0.15 0.03 0.05
-2.8: 0.55 0.01 0.17 0.05 0.11
-2.6: 0.78 0.01 0.25 0.07 0.16
-2.4: 0.66 0.00 0.19 0.05 0.17
-2.2: 0.70 0.00 0.16 0.06 0.21
-2.0: 0.92 0.00 0.25 0.06 0.27
-1.8: 0.89 0.00 0.23 0.06 0.28
-1.6: 0.83 0.00 0.12 0.09 0.30
-1.4: 0.74 0.00 0.09 0.11 0.25
-1.2: 0.58 0.00 0.07 0.11 0.19
-1.0: 0.34 0.00 0.02 0.08 0.10
-0.8: 0.38 0.00 0.01 0.12 0.09
-0.6: 0.53 0.00 0.01 0.17 0.14
-0.4: 0.27 0.00 0.00 0.10 0.06
-0.2: 0.18 0.00 0.00 0.08 0.02
0.0: 0.10 0.00 0.00 0.04 0.01
0.2: 0.01 0.00 0.00 0.00 0.00
1.6: 0.04 0.00 0.00 0.01 0.01
1.8: 0.35 0.00 0.01 0.12 0.06
2.0: 0.41 0.00 0.01 0.14 0.07
2.2: 0.32 0.00 0.02 0.11 0.06
2.4: 0.36 0.00 0.03 0.13 0.06
2.6: 0.48 0.01 0.03 0.18 0.06
2.8: 0.38 0.00 0.02 0.16 0.03
3.0: 0.41 0.01 0.03 0.17 0.02
3.2: 0.38 0.02 0.03 0.15 0.02
3.4: 0.31 0.04 0.02 0.10 0.01
3.6: 0.36 0.13 0.01 0.06 0.01
3.8: 0.69 0.27 0.01 0.10 0.01
4.0: 1.00 0.52 0.01 0.05 0.01
4.2: 0.72 0.37 0.01 0.05 0.01
4.4: 0.26 0.05 0.03 0.06 0.00
4.6: 0.11 0.01 0.02 0.03 0.00
5.0: 0.16 0.01 0.03 0.03 0.00
5.2: 0.34 0.01 0.07 0.06 0.01
5.4: 0.36 0.01 0.07 0.07 0.00
5.6: 0.17 0.01 0.04 0.03 0.00
5.8: 0.21 0.01 0.05 0.03 0.00
6.0: 0.07 0.00 0.01 0.01 0.00
6.2: 0.20 0.00 0.02 0.02 0.00
6.4: 0.25 0.00 0.03 0.02 0.00
6.6: 0.15 0.00 0.01 0.01 0.00
6.8: 0.18 0.00 0.01 0.01 0.00
7.0: 0.25 0.00 0.01 0.01 0.01
7.2: 0.41 0.01 0.01 0.02 0.01
7.4: 0.42 0.01 0.01 0.02 0.01
7.6: 0.46 0.01 0.01 0.02 0.01
7.8: 0.56 0.01 0.01 0.02 0.01

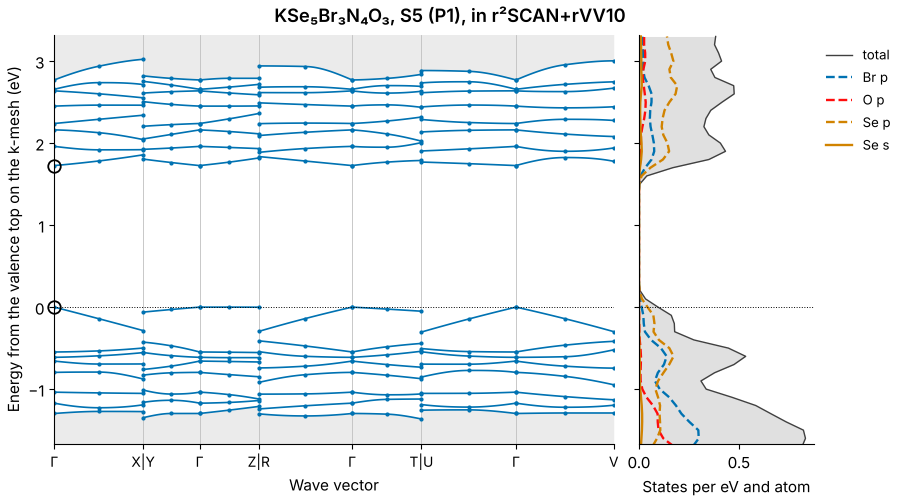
Bands and density of states of S5, in its cell of 32 atoms. The gap is 1.73 eV and direct. The valence top lies at Γ with most weight on Se p, and the conduction bottom at Γ with most on Se p. Dots are calculated levels and lines join them in order of energy; only 16 bands round the valence top were kept, and any others lie in the grey areas. Rings mark the band edges.

S6, an ordered state, has 64 atoms in the cell that was calculated.
Its relaxation, from the learned potential's structure, with the volume in Å³/atom, the pressure in GPa, the largest force in eV/Å and the energy in meV/atom above the last step's:
24.762 +0.68 0.729 +2.76
24.270 +0.90 0.737 +3.13
24.709 +0.03 0.151 +0.65
24.794 -0.15 0.187 +0.67
24.781 -0.03 0.077 +0.27
24.763 -0.02 0.097 +0.25
24.735 -0.01 0.073 +0.14
24.749 -0.03 0.056 +0.16
24.719 -0.01 0.080 +0.10
24.732 -0.04 0.122 +0.10
24.718 -0.01 0.094 +0.08
24.734 -0.02 0.053 +0.07
24.746 -0.03 0.115 +0.06
24.721 -0.02 0.119 +0.05
24.721 -0.02 0.117 0.00
24.230 +0.20 0.096 +0.34
24.714 -0.01 0.012 0.00
Relaxed:
P1; a 7.754, b 10.758, c 20.364, α 77.3, β 82.1, γ 73.2
K 0.259 0.180 0.039
K 0.888 0.841 0.061
K 0.223 0.162 0.556
K 0.943 0.811 0.574
Se 0.663 0.858 0.443
Se 0.056 0.130 0.418
Se 0.753 0.150 0.112
Se 0.531 0.602 0.115
Se 0.606 0.424 0.000
Se 0.474 0.127 0.307
Se 0.222 0.033 0.333
Se 0.593 0.085 0.413
Se 0.472 0.925 0.174
Se 0.685 0.888 0.248
Se 0.615 0.854 0.942
Se 0.008 0.116 0.920
Se 0.737 0.122 0.614
Se 0.424 0.593 0.614
Se 0.560 0.385 0.509
Se 0.406 0.103 0.799
Se 0.162 0.004 0.838
Se 0.549 0.076 0.898
Se 0.448 0.901 0.667
Se 0.634 0.865 0.751
Br 0.968 0.801 0.386
Br 0.872 0.332 0.361
Br 0.265 0.801 0.229
Br 0.654 0.428 0.210
Br 0.894 0.684 0.222
Br 0.298 0.868 0.027
Br 0.921 0.781 0.883
Br 0.819 0.311 0.859
Br 0.225 0.786 0.718
Br 0.536 0.406 0.704
Br 0.841 0.655 0.728
Br 0.321 0.873 0.516
N 0.437 0.654 0.391
N 0.296 0.412 0.383
N 0.240 0.479 0.338
N 0.572 0.634 0.365
N 0.178 0.374 0.198
N 0.080 0.574 0.031
N 0.087 0.474 0.024
N 0.200 0.306 0.163
N 0.468 0.617 0.851
N 0.207 0.385 0.883
N 0.192 0.468 0.840
N 0.382 0.651 0.895
N 0.085 0.363 0.707
N 0.955 0.553 0.527
N 0.014 0.455 0.514
N 0.083 0.304 0.669
O 0.966 0.070 0.100
O 0.637 0.079 0.075
O 0.468 0.495 0.073
O 0.461 0.351 0.988
O 0.778 0.304 0.042
O 0.709 0.634 0.070
O 0.955 0.049 0.607
O 0.640 0.040 0.577
O 0.225 0.585 0.605
O 0.399 0.331 0.555
O 0.757 0.270 0.539
O 0.569 0.526 0.545
K has 5 to 8 Br/N/O at 2.56–3.83 Å (uncounted ones from 3.17); Se has 0 to 3 Br/O at 1.61–2.84 Å (uncounted ones from 1.98); N–N contacts of 1.10 Å; Se–Se contacts of 2.27–2.40 Å.
By those neighbours, the K polyhedra share corners and edges with one another and form isolated groups and chains; the Se polyhedra share corners with one another and form isolated groups. All the bonds between cations and anions together form isolated groups and sheets.

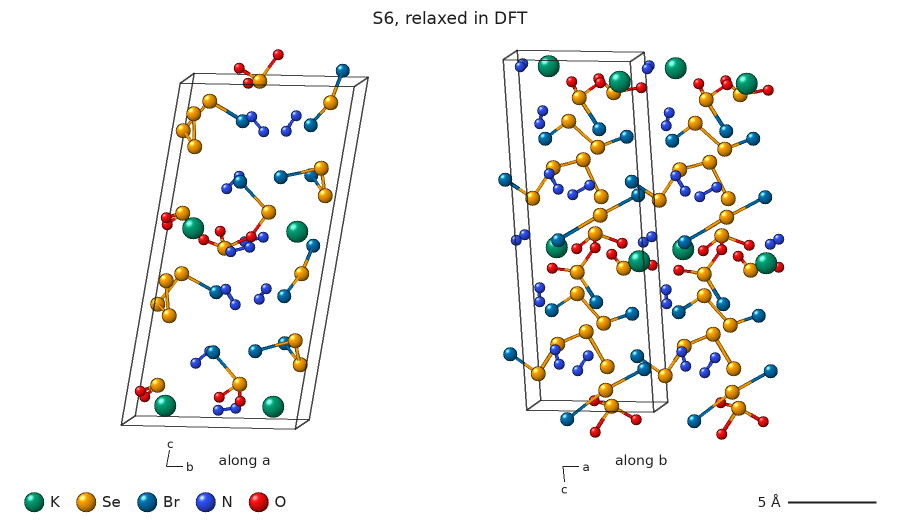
S6, relaxed in DFT, seen along a (left) and along b (right), with its conventional cell outlined. The bonds of K are left out.

Volume 24.71 Å³/atom. Energy +1.3 meV/atom above DFT's lowest, where the learned potential had +1.5 above its own lowest of these.
On the final k-mesh, 3×3×2, the largest force is 0.013 eV/Å.
The gap is 2.03 eV, and the smallest direct one 2.04 eV.
The valence top lies at k = (-0.333, 0.333, 0.500) in the calculated cell's axes, and is 69% Se p and 26% Br p. Its inverse masses along x, y and z are 0.19, 0.08 and 0.07 per electron mass.
The conduction bottom lies at k = (0.000, 0.000, 0.000) in the calculated cell's axes, and is 51% Se p, 30% Br p, 6% O p, 3% Se s and 3% Br s. Its inverse masses along x, y and z are 0.32, 0.38 and 0.50 per electron mass.
The relaxation and the bands in r²SCAN+rVV10 took 21604 s on 16 CPU cores (AMD EPYC).
In our DFT code, on that code's own k-mesh, r²SCAN without rVV10 gives a gap of 2.04 eV and the hybrid with 27.4% exact exchange 3.81 eV. That share is 1/ε∞, with ε∞ = 3.65 from r²SCAN's linear response for S2, since this one's own ε∞ wasn't calculated. Adding the shift gives 3.79 eV.
The density of states per eV and atom, smeared by 0.1 eV, against the energy in eV from the valence top. An orbital's share counts only what lies in the atoms' spheres. Energies with no states are left out. Columns: total, N p, O p, Se p, Br p.
-8.0: 0.06 0.01 0.00 0.00 0.00
-7.6: 0.08 0.00 0.03 0.02 0.00
-7.4: 0.15 0.00 0.06 0.04 0.00
-7.2: 0.08 0.00 0.03 0.02 0.00
-7.0: 0.04 0.00 0.02 0.01 0.00
-6.8: 0.21 0.02 0.07 0.05 0.00
-6.6: 0.20 0.09 0.03 0.02 0.00
-6.4: 0.54 0.32 0.03 0.02 0.00
-6.2: 0.71 0.42 0.05 0.03 0.01
-6.0: 0.75 0.45 0.05 0.03 0.01
-5.8: 0.61 0.32 0.06 0.04 0.01
-5.6: 0.54 0.15 0.12 0.08 0.02
-5.4: 0.47 0.08 0.11 0.10 0.02
-5.2: 0.65 0.17 0.08 0.14 0.03
-5.0: 0.58 0.19 0.06 0.09 0.03
-4.8: 0.62 0.19 0.08 0.10 0.04
-4.6: 0.75 0.15 0.10 0.17 0.06
-4.4: 0.52 0.07 0.05 0.14 0.06
-4.2: 0.47 0.02 0.07 0.14 0.05
-4.0: 0.47 0.02 0.05 0.16 0.05
-3.8: 0.37 0.01 0.04 0.12 0.04
-3.6: 0.44 0.01 0.03 0.16 0.05
-3.4: 0.17 0.00 0.02 0.06 0.02
-3.2: 0.24 0.00 0.13 0.02 0.01
-3.0: 0.17 0.00 0.09 0.01 0.01
-2.8: 0.38 0.00 0.19 0.02 0.03
-2.6: 0.54 0.00 0.17 0.05 0.11
-2.4: 0.62 0.01 0.17 0.06 0.14
-2.2: 0.65 0.00 0.20 0.06 0.14
-2.0: 0.67 0.00 0.18 0.06 0.17
-1.8: 0.93 0.00 0.21 0.07 0.29
-1.6: 1.10 0.00 0.23 0.09 0.37
-1.4: 0.91 0.00 0.17 0.08 0.32
-1.2: 0.62 0.00 0.12 0.08 0.20
-1.0: 0.54 0.00 0.09 0.09 0.16
-0.8: 0.47 0.00 0.03 0.11 0.14
-0.6: 0.47 0.00 0.01 0.13 0.13
-0.4: 0.46 0.00 0.01 0.15 0.12
-0.2: 0.37 0.00 0.00 0.14 0.08
0.0: 0.19 0.00 0.00 0.08 0.03
0.2: 0.01 0.00 0.00 0.01 0.00
1.8: 0.01 0.00 0.00 0.00 0.00
2.0: 0.15 0.00 0.01 0.05 0.03
2.2: 0.30 0.00 0.01 0.10 0.05
2.4: 0.55 0.01 0.01 0.21 0.10
2.6: 0.47 0.00 0.02 0.18 0.07
2.8: 0.46 0.01 0.02 0.19 0.05
3.0: 0.42 0.01 0.03 0.17 0.04
3.2: 0.36 0.01 0.03 0.14 0.02
3.4: 0.45 0.03 0.03 0.17 0.02
3.6: 0.39 0.07 0.02 0.11 0.02
3.8: 0.43 0.15 0.01 0.07 0.01
4.0: 0.60 0.22 0.02 0.10 0.01
4.2: 0.74 0.37 0.01 0.05 0.01
4.4: 0.63 0.31 0.02 0.04 0.01
4.6: 0.42 0.20 0.02 0.03 0.00
4.8: 0.19 0.06 0.02 0.02 0.00
5.0: 0.07 0.01 0.01 0.01 0.00
5.2: 0.22 0.01 0.04 0.04 0.00
5.4: 0.31 0.01 0.06 0.05 0.01
5.6: 0.06 0.00 0.01 0.01 0.00
5.8: 0.27 0.01 0.05 0.05 0.00
6.0: 0.19 0.01 0.05 0.03 0.00
6.2: 0.17 0.00 0.04 0.02 0.00
6.4: 0.21 0.00 0.03 0.02 0.00
6.6: 0.19 0.00 0.03 0.02 0.00
6.8: 0.17 0.00 0.01 0.01 0.00
7.0: 0.28 0.00 0.01 0.02 0.01
7.2: 0.21 0.00 0.01 0.01 0.00
7.4: 0.35 0.01 0.01 0.01 0.01
7.6: 0.43 0.01 0.01 0.02 0.01
7.8: 0.48 0.01 0.01 0.02 0.01

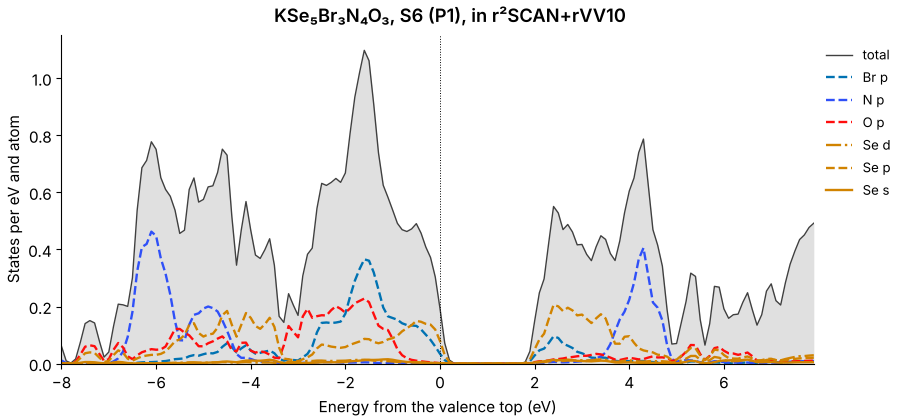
Density of states of S6, smeared by 0.1 eV. The gap on the k-mesh is 2.03 eV. The valence top has most weight on Se p, and the conduction bottom on Se p. No bands along a path were calculated for this cell of 64 atoms.

S68, an ordered state, has 32 atoms in the cell that was calculated.
Relaxed:
P1; a 6.649, b 10.208, c 13.407, α 73.0, β 81.3, γ 71.3
K 0.129 0.198 0.648
K 0.443 0.806 0.633
Se 0.093 0.351 0.864
Se 0.365 0.520 0.539
Se 0.904 0.402 0.015
Se 0.553 0.450 0.983
Se 0.643 0.928 0.809
Se 0.601 0.817 0.996
Se 0.920 0.955 0.520
Se 0.306 0.992 0.042
Se 0.019 0.917 0.034
Se 0.955 0.595 0.754
Br 0.608 0.185 0.486
Br 0.452 0.258 0.106
Br 0.749 0.502 0.582
Br 0.699 0.149 0.822
Br 0.033 0.731 0.190
Br 0.137 0.707 0.838
N 0.890 0.068 0.263
N 0.097 0.315 0.360
N 0.128 0.410 0.369
N 0.023 0.115 0.239
N 0.576 0.557 0.289
N 0.522 0.891 0.396
N 0.502 0.915 0.312
N 0.657 0.500 0.230
O 0.278 0.417 0.645
O 0.401 0.984 0.771
O 0.246 0.686 0.542
O 0.806 0.858 0.619
O 0.087 0.005 0.568
O 0.713 0.648 0.808
K has 6 or 8 Br/N/O at 2.60–3.56 Å; Se has 0 to 2 Br/O at 1.64–2.47 Å (uncounted ones from 2.56); N–N contacts of 1.10 Å; Se–Se contacts of 2.30–2.45 Å.
By those neighbours, the K polyhedra share corners and edges with one another and form chains; no two Se share an anion. All the bonds between cations and anions together form isolated groups and sheets.
Volume 25.70 Å³/atom. Energy +3.9 meV/atom above DFT's lowest, where the learned potential had +6.7 above its own lowest of these.
On the final k-mesh, 4×3×2, the largest force is 0.075 eV/Å.
The gap is 1.40 eV, and direct to within 0.005 eV.
The valence top lies at Γ, and is 74% Se p and 21% Br p. Its inverse masses along x, y and z are 1.01, 0.72 and 0.02 per electron mass.
The conduction bottom lies at Γ, and is 51% Se p, 26% Br p and 14% O p. Its inverse masses along x, y and z are 0.64, 0.37 and 0.01 per electron mass.
The relaxation and the bands in r²SCAN+rVV10 took 3230 s on 16 CPU cores (AMD EPYC).
In our DFT code, on that code's own k-mesh, r²SCAN without rVV10 gives a gap of 1.41 eV and the hybrid with 27.4% exact exchange 3.12 eV. That share is 1/ε∞, with ε∞ = 3.65 from r²SCAN's linear response for S2, since this one's own ε∞ wasn't calculated. Adding the shift gives 3.10 eV.

S7, an ordered state, has 64 atoms in the cell that was calculated.
Its relaxation, from the learned potential's structure, with the volume in Å³/atom, the pressure in GPa, the largest force in eV/Å and the energy in meV/atom above the last step's:
25.084 +0.66 0.758 +2.48
24.586 +0.88 0.768 +2.76
25.073 +0.10 0.148 +0.34
24.990 -0.11 0.189 +0.57
25.047 -0.03 0.060 +0.06
25.036 -0.04 0.079 +0.10
25.051 -0.03 0.038 0.00
Relaxed:
P1; a 7.876, b 11.049, c 19.638, α 81.5, β 85.5, γ 71.7
K 0.220 0.172 0.055
K 0.945 0.835 0.066
K 0.179 0.174 0.552
K 0.964 0.816 0.576
Se 0.651 0.863 0.446
Se 0.102 0.048 0.371
Se 0.732 0.146 0.105
Se 0.426 0.611 0.108
Se 0.526 0.395 0.001
Se 0.493 0.172 0.331
Se 0.190 0.229 0.370
Se 0.624 0.078 0.437
Se 0.458 0.924 0.173
Se 0.667 0.893 0.251
Se 0.646 0.864 0.942
Se 0.026 0.133 0.909
Se 0.752 0.117 0.628
Se 0.439 0.591 0.602
Se 0.559 0.348 0.511
Se 0.443 0.117 0.804
Se 0.198 0.030 0.825
Se 0.563 0.084 0.914
Se 0.474 0.911 0.661
Se 0.664 0.872 0.750
Br 0.965 0.786 0.401
Br 0.925 0.115 0.269
Br 0.267 0.803 0.225
Br 0.554 0.432 0.197
Br 0.879 0.696 0.224
Br 0.317 0.881 0.013
Br 0.952 0.804 0.890
Br 0.829 0.323 0.850
Br 0.273 0.791 0.710
Br 0.556 0.428 0.699
Br 0.869 0.666 0.726
Br 0.304 0.891 0.501
N 0.663 0.582 0.365
N 0.301 0.503 0.388
N 0.250 0.530 0.335
N 0.762 0.489 0.381
N 0.107 0.402 0.204
N 0.929 0.567 0.032
N 0.978 0.466 0.023
N 0.124 0.329 0.169
N 0.564 0.634 0.868
N 0.235 0.407 0.884
N 0.206 0.484 0.840
N 0.418 0.658 0.876
N 0.118 0.376 0.708
N 0.930 0.557 0.537
N 0.988 0.459 0.523
N 0.107 0.313 0.671
O 0.946 0.073 0.092
O 0.624 0.063 0.072
O 0.222 0.613 0.103
O 0.375 0.350 0.050
O 0.727 0.284 0.028
O 0.544 0.537 0.035
O 0.969 0.049 0.624
O 0.667 0.029 0.587
O 0.235 0.592 0.595
O 0.401 0.312 0.560
O 0.757 0.254 0.551
O 0.560 0.505 0.533
K has 5 to 8 Br/N/O at 2.61–3.64 Å (uncounted ones from 3.20); Se has 0 to 3 Br/O at 1.61–2.81 Å (uncounted ones from 1.98); N–N contacts of 1.10 Å; Se–Se contacts of 2.24–2.40 Å.
By those neighbours, the K polyhedra share corners and edges with one another and form isolated groups and chains; the Se polyhedra share corners with one another and form isolated groups. All the bonds between cations and anions together form isolated groups and sheets.

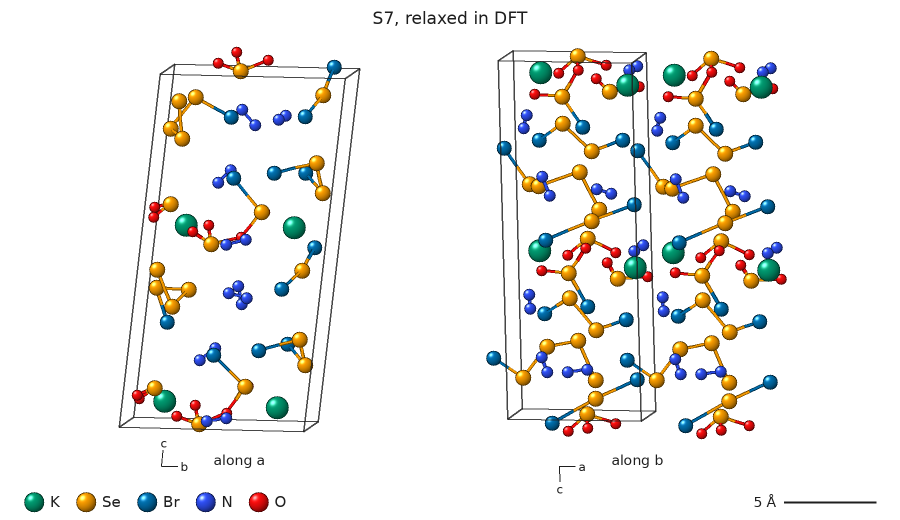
S7, relaxed in DFT, seen along a (left) and along b (right), with its conventional cell outlined. The bonds of K are left out.

Volume 25.05 Å³/atom. Energy +2.2 meV/atom above DFT's lowest, where the learned potential had +1.6 above its own lowest of these.
On the final k-mesh, 3×3×2, the largest force is 0.037 eV/Å.
The gap is 1.92 eV, and direct to within 0.005 eV.
The valence top lies at k = (0.333, 0.333, 0.500) in the calculated cell's axes, and is 71% Se p and 24% Br p. Its inverse masses along x, y and z are 0.50, 0.01 and 0.00 per electron mass.
The conduction bottom lies at k = (0.333, 0.333, 0.000) in the calculated cell's axes, and is 52% Se p, 24% Br p, 10% O p, 4% Se s and 3% Br s. Its inverse masses along x, y and z are 0.16, 0.81 and 0.58 per electron mass.
The relaxation and the bands in r²SCAN+rVV10 took 9510 s on 16 CPU cores (AMD EPYC).
In our DFT code, on that code's own k-mesh, r²SCAN without rVV10 gives a gap of 1.79 eV and the hybrid with 27.4% exact exchange 3.53 eV. That share is 1/ε∞, with ε∞ = 3.65 from r²SCAN's linear response for S2, since this one's own ε∞ wasn't calculated. Adding the shift gives 3.66 eV.
The density of states per eV and atom, smeared by 0.1 eV, against the energy in eV from the valence top. An orbital's share counts only what lies in the atoms' spheres. Energies with no states are left out. Columns: total, N p, O p, Se p, Br p.
-8.0: 0.01 0.00 0.00 0.00 0.00
-7.6: 0.11 0.00 0.04 0.03 0.00
-7.4: 0.18 0.00 0.08 0.05 0.00
-7.2: 0.06 0.00 0.02 0.01 0.00
-7.0: 0.20 0.01 0.08 0.05 0.00
-6.8: 0.10 0.02 0.03 0.02 0.00
-6.6: 0.29 0.17 0.02 0.01 0.00
-6.4: 0.65 0.38 0.04 0.03 0.00
-6.2: 0.81 0.51 0.03 0.02 0.01
-6.0: 0.80 0.51 0.04 0.03 0.01
-5.8: 0.54 0.18 0.11 0.07 0.01
-5.6: 0.49 0.05 0.16 0.10 0.02
-5.4: 0.44 0.12 0.08 0.08 0.02
-5.2: 0.58 0.20 0.05 0.10 0.03
-5.0: 0.58 0.20 0.06 0.10 0.03
-4.8: 0.66 0.18 0.08 0.13 0.04
-4.6: 0.66 0.09 0.08 0.18 0.06
-4.4: 0.51 0.03 0.06 0.14 0.06
-4.2: 0.52 0.02 0.07 0.15 0.07
-4.0: 0.39 0.01 0.04 0.13 0.04
-3.8: 0.29 0.00 0.04 0.09 0.03
-3.6: 0.37 0.00 0.04 0.13 0.03
-3.4: 0.33 0.00 0.09 0.08 0.03
-3.2: 0.14 0.00 0.06 0.02 0.01
-3.0: 0.24 0.00 0.11 0.01 0.02
-2.8: 0.47 0.00 0.19 0.04 0.07
-2.6: 0.64 0.00 0.22 0.06 0.12
-2.4: 0.68 0.00 0.23 0.06 0.14
-2.2: 0.67 0.00 0.20 0.06 0.16
-2.0: 0.77 0.00 0.17 0.06 0.23
-1.8: 0.94 0.00 0.18 0.06 0.33
-1.6: 1.05 0.00 0.19 0.08 0.38
-1.4: 0.79 0.00 0.16 0.07 0.26
-1.2: 0.55 0.00 0.10 0.07 0.17
-1.0: 0.41 0.00 0.04 0.07 0.14
-0.8: 0.41 0.00 0.02 0.12 0.10
-0.6: 0.55 0.00 0.01 0.18 0.13
-0.4: 0.42 0.00 0.01 0.15 0.10
-0.2: 0.27 0.00 0.00 0.10 0.05
0.0: 0.18 0.00 0.00 0.08 0.03
0.2: 0.01 0.00 0.00 0.01 0.00
1.8: 0.05 0.00 0.00 0.02 0.01
2.0: 0.23 0.00 0.01 0.08 0.04
2.2: 0.36 0.00 0.01 0.13 0.06
2.4: 0.55 0.01 0.02 0.20 0.09
2.6: 0.48 0.00 0.02 0.18 0.07
2.8: 0.37 0.01 0.02 0.14 0.05
3.0: 0.42 0.01 0.03 0.17 0.02
3.2: 0.39 0.02 0.03 0.15 0.02
3.4: 0.34 0.04 0.02 0.12 0.01
3.6: 0.42 0.11 0.01 0.11 0.01
3.8: 0.61 0.21 0.01 0.12 0.01
4.0: 0.76 0.33 0.02 0.09 0.01
4.2: 0.73 0.37 0.02 0.05 0.01
4.4: 0.40 0.22 0.01 0.02 0.00
4.6: 0.32 0.11 0.03 0.05 0.00
4.8: 0.13 0.03 0.02 0.02 0.00
5.0: 0.04 0.00 0.01 0.01 0.00
5.2: 0.31 0.01 0.06 0.05 0.01
5.4: 0.26 0.01 0.06 0.05 0.01
5.6: 0.13 0.00 0.03 0.03 0.00
5.8: 0.39 0.01 0.08 0.07 0.00
6.0: 0.13 0.00 0.03 0.02 0.00
6.2: 0.07 0.00 0.01 0.01 0.00
6.4: 0.26 0.00 0.04 0.02 0.00
6.6: 0.18 0.00 0.02 0.01 0.00
6.8: 0.16 0.00 0.01 0.01 0.00
7.0: 0.27 0.00 0.01 0.02 0.00
7.2: 0.34 0.01 0.01 0.02 0.01
7.4: 0.43 0.01 0.01 0.02 0.01
7.6: 0.50 0.01 0.01 0.02 0.01
7.8: 0.50 0.01 0.01 0.02 0.01

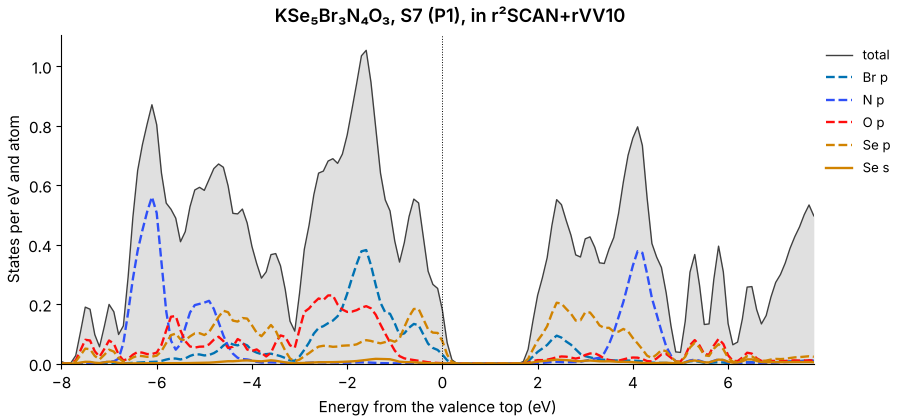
Density of states of S7, smeared by 0.1 eV. The gap on the k-mesh is 1.92 eV. The valence top has most weight on Se p, and the conduction bottom on Se p. No bands along a path were calculated for this cell of 64 atoms.
